# The electronic structure of Rb3Cu2SeBr3, state by state

The nominal charges in Rb3Cu2SeBr3 are Rb +1, Cu +1, Se -2 and Br -1. A search with a learned interatomic potential found its low states, of which a few were chosen to stand for the rest. The states were relaxed in DFT (VASP 6.6.1, r²SCAN+rVV10, PAW, a cutoff of 600 eV, no spin-orbit coupling and no U), keeping their symmetry. They were picked by the potential's energies, as the lowest states of the close polymorphs and of some unlike ones, so some low states are left out. The relaxations used a coarser k-mesh than the final energies and bands. A structure is given by its space group, its conventional cell in Å and degrees, and one atom of each site, with its Wyckoff position and fractional coordinates. Wave vectors and meshes refer to the primitive cell that was calculated, which isn't always the one printed. An atom's neighbours are those within 1.2 times the distance of its nearest, with each distance scaled by the two atoms' covalent radii, and any within the sum of those radii.

S1, an ordered state, has 36 atoms in the cell that was calculated.
Its relaxation, from the learned potential's structure, with the volume in Å³/atom, the pressure in GPa, the largest force in eV/Å and the energy in meV/atom above the last step's:
32.888 0.00 0.273 +3.21
33.550 -0.33 0.263 +3.65
32.919 +0.10 0.105 +0.62
33.318 -0.11 0.091 +0.31
33.152 -0.08 0.032 +0.09
32.850 +0.07 0.048 +0.06
32.965 -0.03 0.024 0.00
Relaxed:
P1; a 4.775, b 6.845, c 36.320, α 90.0, β 91.4, γ 90.0
Rb 0.554 0.983 0.529
Rb 0.508 0.983 0.259
Rb 0.064 0.481 0.730
Rb 0.528 0.984 0.394
Rb 0.498 0.981 0.125
Rb 0.917 0.475 0.054
Rb 0.053 0.483 0.596
Rb 0.007 0.483 0.326
Rb 0.588 0.982 0.664
Rb 0.033 0.484 0.461
Rb 0.645 0.975 0.800
Rb 0.973 0.482 0.191
Cu 0.514 0.504 0.862
Cu 0.540 0.017 0.961
Cu 0.484 0.344 0.924
Cu 0.052 0.004 0.993
Cu 0.027 0.517 0.894
Cu 0.573 0.717 0.917
Cu 0.083 0.844 0.930
Cu 0.993 0.216 0.938
Se 0.789 0.226 0.880
Se 0.777 0.726 0.975
Se 0.245 0.798 0.870
Se 0.321 0.298 0.984
Br 0.002 0.982 0.192
Br 0.017 0.983 0.327
Br 0.564 0.480 0.795
Br 0.560 0.482 0.663
Br 0.041 0.984 0.462
Br 0.999 0.980 0.060
Br 0.491 0.483 0.258
Br 0.520 0.484 0.393
Br 0.113 0.981 0.732
Br 0.070 0.983 0.597
Br 0.543 0.483 0.528
Br 0.449 0.481 0.123
Rb has 6 or 7 Se/Br at 3.32–3.98 Å; Cu has 2 or 3 Se/Br at 2.31–2.47 Å; Cu–Cu contacts of 2.47 Å.
By those neighbours, the Rb polyhedra share corners and edges with one another and form sheets; the Cu polyhedra share corners with one another and form sheets. All the bonds between cations and anions together form a three-dimensional network.

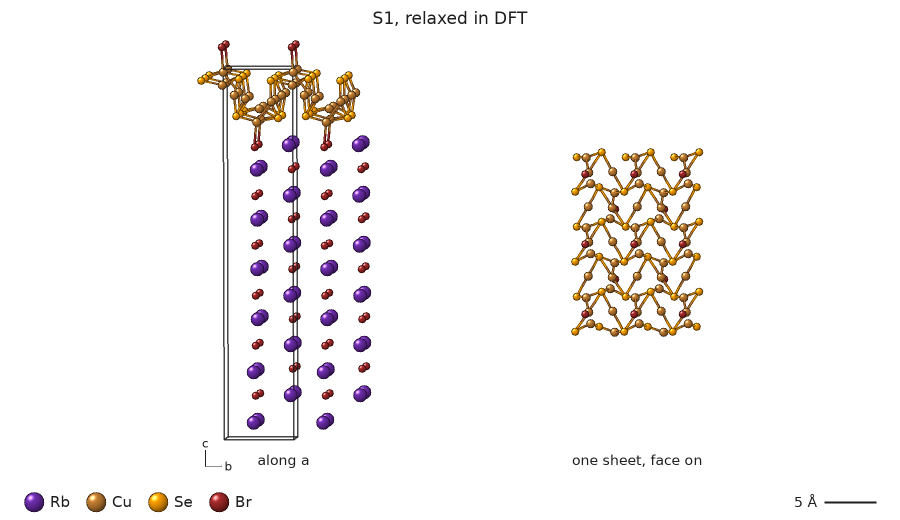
S1, relaxed in DFT, seen along a (left) and as one sheet, face on (right), with its conventional cell outlined. The bonds of Rb are left out.

Volume 32.96 Å³/atom. Energy 0.0 meV/atom above DFT's lowest, where the learned potential had 0.0 above its own lowest of these.
On the final k-mesh, 5×4×1, the largest force is 0.032 eV/Å.
The gap is 1.05 eV, and the smallest direct one 1.22 eV.
The valence top lies at k = (0.000, 0.500, 0.000) in the calculated cell's axes, and is 69% Cu d, 21% Se p and 5% Cu s, 2-fold degenerate or nearly so. Its inverse masses along x, y and z, as a mean over those bands, are 2.17, 0.75 and 0.00 per electron mass.
The conduction bottom lies at k = (0.000, 0.000, 0.000) in the calculated cell's axes, and is 53% Cu p, 22% Cu d, 10% Se p, 7% Cu s and 4% Se d. Its inverse masses along x, y and z are 6.18, 1.45 and 0.00 per electron mass.
The relaxation and the bands in r²SCAN+rVV10 took 15521 s on 16 CPU cores (AMD EPYC), not counting earlier runs of it.
In our DFT code, on that code's own k-mesh, r²SCAN without rVV10 gives a gap of 1.13 eV and the hybrid with 27.4% exact exchange 2.86 eV. That share is 1/ε∞, with ε∞ = 3.64 from r²SCAN's linear response for this state. Adding the shift gives 2.79 eV.
The bands nearest the valence top, in eV from it:
Γ: -1.15 -1.05 -0.79 -0.68 -0.65 -0.34 -0.25 -0.17 1.05 1.68 1.91 2.23 2.38 2.60 2.86 3.28
X: -1.15 -1.05 -0.79 -0.68 -0.65 -0.34 -0.25 -0.17 1.05 1.68 1.92 2.23 2.38 2.59 2.89 3.21
Y: -1.22 -1.22 -1.07 -1.07 -0.54 -0.54 0.00 0.00 1.85 1.85 2.60 2.60 3.65 3.66 3.98 3.98
Z: -1.36 -1.36 -1.24 -1.22 -1.05 -1.04 -0.34 -0.33 2.07 2.69 2.84 2.98 3.50 3.61 3.64 3.66
R_2: -1.31 -1.31 -1.25 -1.24 -0.70 -0.70 -0.45 -0.45 1.80 1.80 2.48 2.48 3.56 3.56 3.79 3.79
T_2: -1.31 -1.31 -1.25 -1.24 -0.70 -0.70 -0.45 -0.45 1.80 1.80 2.48 2.48 3.56 3.56 3.79 3.79
U_2: -1.36 -1.36 -1.24 -1.22 -1.05 -1.04 -0.34 -0.33 2.07 2.69 2.84 2.98 3.50 3.62 3.64 3.65
V_2: -1.22 -1.22 -1.07 -1.07 -0.54 -0.54 0.00 0.00 1.85 1.85 2.60 2.60 3.66 3.66 3.93 3.93
0.2 of the way from Γ to X: -1.15 -1.05 -0.79 -0.68 -0.65 -0.34 -0.25 -0.17 1.05 1.68 1.91 2.23 2.38 2.60 2.86 3.27
0.4 of the way from Γ to X: -1.15 -1.05 -0.79 -0.68 -0.65 -0.34 -0.25 -0.17 1.05 1.68 1.91 2.23 2.38 2.60 2.87 3.25
0.6 of the way from Γ to X: -1.15 -1.05 -0.79 -0.68 -0.65 -0.34 -0.25 -0.17 1.05 1.68 1.91 2.23 2.38 2.59 2.88 3.23
0.8 of the way from Γ to X: -1.15 -1.05 -0.79 -0.68 -0.65 -0.34 -0.25 -0.17 1.05 1.68 1.92 2.23 2.38 2.59 2.89 3.21
0.2 of the way from Y to Γ: -1.27 -1.13 -1.10 -1.02 -0.60 -0.47 -0.03 -0.02 1.65 1.93 2.50 2.60 3.53 3.56 3.71 3.80
0.4 of the way from Y to Γ: -1.18 -1.14 -1.07 -0.91 -0.64 -0.37 -0.09 -0.09 1.43 1.87 2.40 2.43 3.20 3.24 3.42 3.70
0.6 of the way from Y to Γ: -1.15 -1.15 -0.97 -0.78 -0.66 -0.28 -0.19 -0.17 1.23 1.76 2.20 2.33 2.83 2.90 3.14 3.50
0.8 of the way from Y to Γ: -1.15 -1.09 -0.85 -0.69 -0.67 -0.29 -0.23 -0.20 1.10 1.69 1.99 2.27 2.50 2.68 2.93 3.35
0.2 of the way from Γ to Z: -1.18 -1.12 -0.79 -0.71 -0.63 -0.55 -0.32 -0.18 1.40 1.71 2.03 2.44 2.50 2.75 2.98 3.37
0.4 of the way from Γ to Z: -1.33 -1.12 -0.93 -0.82 -0.79 -0.65 -0.38 -0.23 1.76 2.06 2.31 2.68 3.03 3.16 3.32 3.62
0.6 of the way from Γ to Z: -1.41 -1.22 -1.10 -0.91 -0.91 -0.81 -0.38 -0.28 1.86 2.54 2.61 2.89 3.45 3.71 3.74 3.77
0.8 of the way from Γ to Z: -1.42 -1.36 -1.18 -1.08 -1.00 -0.97 -0.35 -0.32 2.00 2.70 2.77 2.97 3.49 3.69 3.71 3.74
0.2 of the way from R_2 to Γ: -1.35 -1.29 -1.14 -1.10 -0.89 -0.71 -0.42 -0.37 1.79 2.04 2.52 2.62 3.55 3.69 3.80 4.00
0.4 of the way from R_2 to Γ: -1.31 -1.16 -1.15 -0.95 -0.81 -0.64 -0.50 -0.26 1.87 2.23 2.56 2.83 3.47 3.69 3.95 4.17
0.6 of the way from R_2 to Γ: -1.25 -1.12 -1.01 -0.81 -0.71 -0.63 -0.43 -0.20 1.86 2.06 2.42 2.72 3.14 3.43 3.52 3.68
0.8 of the way from R_2 to Γ: -1.19 -1.11 -0.84 -0.71 -0.65 -0.51 -0.30 -0.19 1.44 1.73 2.09 2.45 2.60 2.83 3.05 3.43
0.2 of the way from Γ to T_2: -1.19 -1.11 -0.84 -0.71 -0.65 -0.51 -0.30 -0.19 1.44 1.73 2.09 2.45 2.60 2.83 3.05 3.43
0.4 of the way from Γ to T_2: -1.25 -1.12 -1.01 -0.81 -0.71 -0.63 -0.43 -0.20 1.86 2.06 2.42 2.72 3.14 3.43 3.52 3.68
0.6 of the way from Γ to T_2: -1.31 -1.16 -1.15 -0.95 -0.81 -0.64 -0.50 -0.26 1.87 2.23 2.56 2.83 3.47 3.69 3.95 4.16
0.8 of the way from Γ to T_2: -1.35 -1.29 -1.14 -1.10 -0.89 -0.71 -0.42 -0.37 1.79 2.04 2.52 2.62 3.55 3.69 3.80 4.00
0.2 of the way from U_2 to Γ: -1.42 -1.36 -1.18 -1.08 -1.00 -0.97 -0.35 -0.32 2.00 2.70 2.77 2.97 3.49 3.69 3.71 3.73
0.4 of the way from U_2 to Γ: -1.41 -1.22 -1.10 -0.91 -0.91 -0.81 -0.38 -0.28 1.86 2.54 2.61 2.89 3.45 3.71 3.73 3.81
0.6 of the way from U_2 to Γ: -1.33 -1.12 -0.93 -0.82 -0.79 -0.65 -0.38 -0.23 1.76 2.06 2.31 2.68 3.03 3.17 3.32 3.61
0.8 of the way from U_2 to Γ: -1.18 -1.12 -0.79 -0.71 -0.63 -0.55 -0.32 -0.18 1.40 1.71 2.03 2.43 2.50 2.75 2.98 3.37
0.2 of the way from Γ to V_2: -1.15 -1.09 -0.85 -0.69 -0.67 -0.29 -0.23 -0.20 1.10 1.69 1.99 2.27 2.50 2.68 2.94 3.34
0.4 of the way from Γ to V_2: -1.15 -1.15 -0.97 -0.78 -0.66 -0.28 -0.19 -0.17 1.23 1.76 2.20 2.33 2.82 2.91 3.15 3.48
0.6 of the way from Γ to V_2: -1.18 -1.14 -1.07 -0.91 -0.64 -0.37 -0.09 -0.09 1.43 1.87 2.40 2.44 3.17 3.28 3.42 3.67
0.8 of the way from Γ to V_2: -1.27 -1.13 -1.10 -1.02 -0.60 -0.47 -0.03 -0.02 1.65 1.93 2.50 2.60 3.52 3.60 3.65 3.89
The density of states per eV and atom, smeared by 0.1 eV, against the energy in eV from the valence top. An orbital's share counts only what lies in the atoms' spheres. Energies with no states are left out. Columns: total, Cu s, Cu d, Se p, Br p, Br d, Rb s, Rb p, Rb d.
-6.2: 0.01 0.00 0.00 0.00 0.00 0.00 0.00 0.00 0.00
-6.0: 0.16 0.04 0.02 0.03 0.00 0.00 0.00 0.00 0.00
-5.8: 0.30 0.07 0.03 0.06 0.00 0.00 0.00 0.00 0.00
-5.6: 0.09 0.02 0.01 0.02 0.00 0.00 0.00 0.00 0.00
-5.4: 0.24 0.04 0.04 0.05 0.00 0.00 0.00 0.00 0.00
-5.2: 0.30 0.04 0.06 0.07 0.01 0.00 0.00 0.00 0.00
-5.0: 0.19 0.02 0.05 0.04 0.00 0.00 0.00 0.00 0.00
-4.8: 0.23 0.02 0.07 0.05 0.00 0.00 0.00 0.00 0.00
-4.6: 0.22 0.02 0.07 0.05 0.01 0.00 0.00 0.00 0.00
-4.4: 0.30 0.02 0.09 0.06 0.01 0.00 0.00 0.00 0.00
-4.2: 0.39 0.01 0.14 0.08 0.03 0.00 0.00 0.00 0.00
-4.0: 0.59 0.01 0.21 0.10 0.06 0.00 0.00 0.00 0.00
-3.8: 0.50 0.01 0.19 0.08 0.06 0.00 0.00 0.00 0.00
-3.6: 0.36 0.00 0.16 0.05 0.03 0.00 0.00 0.00 0.00
-3.4: 0.72 0.01 0.34 0.03 0.13 0.00 0.00 0.00 0.00
-3.2: 1.63 0.01 0.46 0.02 0.54 0.00 0.02 0.01 0.01
-3.0: 2.18 0.01 0.56 0.02 0.78 0.00 0.02 0.03 0.01
-2.8: 3.46 0.01 0.63 0.02 1.48 0.00 0.01 0.05 0.02
-2.6: 3.96 0.01 0.78 0.02 1.72 0.00 0.00 0.05 0.02
-2.4: 1.53 0.01 0.73 0.02 0.39 0.00 0.00 0.01 0.00
-2.2: 1.01 0.01 0.80 0.02 0.05 0.00 0.00 0.00 0.00
-2.0: 1.16 0.01 1.00 0.02 0.02 0.00 0.00 0.00 0.00
-1.8: 1.20 0.01 1.05 0.02 0.02 0.00 0.00 0.00 0.00
-1.6: 0.93 0.00 0.80 0.02 0.03 0.00 0.00 0.00 0.00
-1.4: 0.71 0.00 0.57 0.04 0.02 0.00 0.00 0.00 0.00
-1.2: 0.54 0.00 0.39 0.05 0.01 0.00 0.00 0.00 0.00
-1.0: 0.41 0.00 0.27 0.05 0.01 0.00 0.00 0.00 0.00
-0.8: 0.31 0.01 0.19 0.05 0.01 0.00 0.00 0.00 0.00
-0.6: 0.25 0.00 0.14 0.04 0.00 0.00 0.00 0.00 0.00
-0.4: 0.30 0.01 0.16 0.06 0.01 0.00 0.00 0.00 0.00
-0.2: 0.23 0.01 0.13 0.04 0.00 0.00 0.00 0.00 0.00
0.0: 0.05 0.00 0.03 0.01 0.00 0.00 0.00 0.00 0.00
1.0: 0.01 0.00 0.00 0.00 0.00 0.00 0.00 0.00 0.00
1.2: 0.01 0.00 0.00 0.00 0.00 0.00 0.00 0.00 0.00
1.4: 0.02 0.00 0.00 0.00 0.00 0.00 0.00 0.00 0.00
1.6: 0.02 0.00 0.00 0.00 0.00 0.00 0.00 0.00 0.00
1.8: 0.17 0.01 0.04 0.02 0.00 0.00 0.00 0.00 0.00
2.0: 0.16 0.01 0.03 0.03 0.00 0.00 0.00 0.00 0.00
2.2: 0.14 0.01 0.03 0.02 0.00 0.00 0.00 0.00 0.00
2.4: 0.18 0.01 0.03 0.03 0.00 0.00 0.00 0.00 0.00
2.6: 0.22 0.02 0.04 0.04 0.00 0.00 0.00 0.00 0.00
2.8: 0.18 0.01 0.03 0.03 0.00 0.00 0.00 0.00 0.00
3.0: 0.11 0.01 0.01 0.01 0.00 0.00 0.01 0.00 0.00
3.2: 0.12 0.01 0.01 0.01 0.00 0.00 0.01 0.00 0.00
3.4: 0.13 0.01 0.01 0.01 0.00 0.00 0.01 0.00 0.00
3.6: 0.36 0.02 0.02 0.02 0.01 0.00 0.02 0.00 0.01
3.8: 0.38 0.02 0.02 0.02 0.01 0.00 0.01 0.00 0.02
4.0: 0.40 0.02 0.02 0.02 0.01 0.01 0.01 0.00 0.03
4.2: 0.51 0.01 0.01 0.01 0.01 0.01 0.01 0.00 0.05
4.4: 0.70 0.01 0.01 0.01 0.02 0.01 0.03 0.01 0.07
4.6: 0.70 0.02 0.01 0.02 0.02 0.01 0.02 0.01 0.06
4.8: 0.91 0.02 0.01 0.01 0.03 0.02 0.02 0.02 0.08
5.0: 0.99 0.02 0.01 0.01 0.04 0.02 0.02 0.02 0.10
5.2: 0.89 0.02 0.01 0.01 0.05 0.02 0.03 0.01 0.10
5.4: 0.78 0.02 0.01 0.01 0.06 0.01 0.03 0.01 0.09
5.6: 0.73 0.02 0.02 0.01 0.06 0.01 0.03 0.01 0.09
5.8: 0.50 0.02 0.01 0.01 0.03 0.01 0.02 0.00 0.06
6.0: 0.46 0.01 0.01 0.01 0.02 0.01 0.02 0.00 0.07
6.2: 0.46 0.01 0.01 0.01 0.02 0.01 0.02 0.00 0.07
6.4: 0.48 0.02 0.01 0.01 0.02 0.01 0.02 0.00 0.07
6.6: 0.60 0.02 0.01 0.01 0.02 0.02 0.03 0.00 0.10
6.8: 1.00 0.02 0.01 0.01 0.02 0.04 0.06 0.01 0.20
7.0: 1.06 0.01 0.01 0.01 0.03 0.04 0.05 0.01 0.24
7.2: 1.33 0.01 0.01 0.01 0.04 0.06 0.06 0.01 0.32
7.4: 1.61 0.01 0.01 0.01 0.05 0.06 0.07 0.02 0.42
7.6: 1.33 0.02 0.01 0.01 0.04 0.05 0.05 0.02 0.34

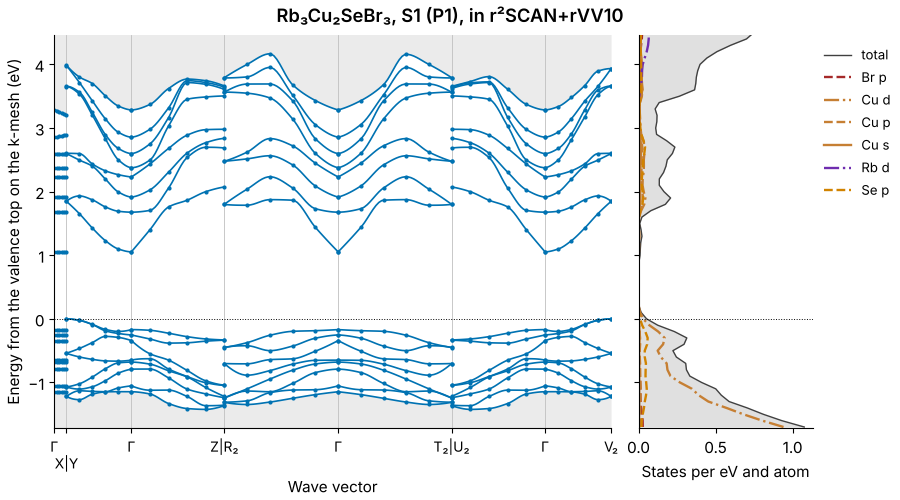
Bands and density of states of S1, in its cell of 36 atoms. The gap is 1.05 eV and indirect. The valence top lies at k = (0.00, 0.50, 0.00) in the calculated cell's axes with most weight on Cu d, and the conduction bottom at Γ with most on Cu p. Dots are calculated levels and lines join them in order of energy; only 16 bands round the valence top were kept, and any others lie in the grey areas.

S127, an ordered state, has 36 atoms in the cell that was calculated.
Relaxed:
Cm; a 8.309, b 59.765, c 4.134, α 90.0, β 90.5, γ 90.0
Rb 4b 0.467 0.966 0.648
Rb 4b 0.967 0.602 0.647
Rb 4b 0.471 0.833 0.649
Rb 4b 0.967 0.966 0.648
Rb 4b 0.468 0.602 0.647
Rb 4b 0.965 0.828 0.646
Cu 4b 0.297 0.764 0.559
Cu 4b 0.147 0.724 0.586
Cu 4b 0.472 0.773 0.075
Cu 4b 0.881 0.768 0.207
Se 4b 0.701 0.798 0.107
Se 4b 0.517 0.741 0.706
Br 4b 0.221 0.635 0.149
Br 4b 0.217 0.568 0.148
Br 2a 0.717 0.000 0.148
Br 4b 0.241 0.798 0.195
Br 4b 0.713 0.636 0.144
Br 4b 0.717 0.568 0.148
Br 2a 0.217 0.000 0.148
Rb has 8 Se/Br at 3.38–3.68 Å; Cu has 3 Se/Br at 2.35–2.55 Å.
By those neighbours, the Rb polyhedra share corners, edges and faces with one another and form sheets; the Cu polyhedra share corners and edges with one another and form sheets. All the bonds between cations and anions together form a three-dimensional network.
Volume 28.51 Å³/atom. Energy +20.7 meV/atom above DFT's lowest, where the learned potential had +20.1 above its own lowest of these.
On the final k-mesh, 6×3×1, the largest force is 0.068 eV/Å.
The gap is 1.02 eV, and direct.
The valence top lies at k = (0.000, 0.000, 0.000) in the calculated cell's axes, and is 62% Cu d, 34% Se p and 3% Cu p. Its inverse masses along x, y and z are 0.36, 0.00 and 2.21 per electron mass.
The conduction bottom lies at k = (0.000, 0.000, 0.000) in the calculated cell's axes, and is 32% Cu d, 19% Cu s, 15% Se p, 12% Se s and 8% Br p. Its inverse masses along x, y and z are 2.03, 0.08 and 2.04 per electron mass.
The relaxation and the bands in r²SCAN+rVV10 took 22384 s on 16 CPU cores (AMD EPYC).
In our DFT code, on that code's own k-mesh, r²SCAN without rVV10 gives a gap of 1.05 eV and the hybrid with 27.4% exact exchange 2.83 eV. That share is 1/ε∞, with ε∞ = 3.64 from r²SCAN's linear response for S1, since this one's own ε∞ wasn't calculated. Adding the shift gives 2.81 eV.

S141, an ordered state, has 36 atoms in the cell that was calculated.
The relaxation didn't finish. Its last structure:
P1; a 4.707, b 6.844, c 36.265, α 90.0, β 89.8, γ 89.9
Rb 0.443 0.853 0.786
Rb 0.009 0.335 0.176
Rb 0.030 0.328 0.448
Rb 0.039 0.335 0.584
Rb 0.023 0.328 0.312
Rb 0.067 0.343 0.721
Rb 0.573 0.838 0.105
Rb 0.530 0.827 0.379
Rb 0.519 0.831 0.515
Rb 0.971 0.332 0.041
Rb 0.542 0.831 0.243
Rb 0.498 0.839 0.651
Cu 0.976 0.662 0.917
Cu 0.352 0.877 0.888
Cu 0.162 0.894 0.964
Cu 0.848 0.322 0.938
Cu 0.661 0.300 0.862
Cu 0.859 0.010 0.905
Cu 0.477 0.535 0.908
Cu 0.358 0.189 0.922
Se 0.655 0.027 0.966
Se 0.155 0.171 0.861
Se 0.227 0.507 0.963
Se 0.729 0.692 0.863
Br 0.102 0.846 0.038
Br 0.534 0.331 0.516
Br 0.010 0.835 0.583
Br 0.526 0.327 0.380
Br 0.601 0.339 0.789
Br 0.054 0.835 0.174
Br 0.492 0.339 0.108
Br 0.025 0.828 0.447
Br 0.551 0.339 0.652
Br 0.035 0.828 0.311
Br 0.975 0.842 0.719
Br 0.517 0.331 0.244
Rb has 6 Se/Br at 3.29–3.73 Å; Cu has 2 to 4 Se/Br at 2.30–2.73 Å; Cu–Cu contacts of 2.45–2.50 Å.
By those neighbours, the Rb polyhedra share corners and edges with one another and form sheets; the Cu polyhedra share corners with one another and form sheets. All the bonds between cations and anions together form a three-dimensional network.
Volume 32.45 Å³/atom. Energy +15.3 meV/atom above DFT's lowest, where the learned potential had +21.9 above its own lowest of these.
On the final k-mesh, 5×4×1, the largest force is 0.101 eV/Å.
The gap is 0.35 eV, and direct.
The valence top lies at k = (0.000, 0.000, 0.000) in the calculated cell's axes, and is 53% Cu d, 27% Se p, 12% Cu p and 6% Cu s. Its inverse masses along x, y and z are 0.32, -2.21 and 0.00 per electron mass.
The conduction bottom lies at k = (0.000, 0.000, 0.000) in the calculated cell's axes, and is 53% Cu d, 32% Se p and 9% Cu p. Its inverse masses along x, y and z are 0.94, -0.87 and 0.00 per electron mass.
The relaxation and the bands in r²SCAN+rVV10 took 22492 s on 16 CPU cores (AMD EPYC), not counting earlier runs of it.
In our DFT code, on that code's own k-mesh, r²SCAN without rVV10 gives a gap of 0.34 eV and the hybrid with 27.4% exact exchange 1.36 eV. That share is 1/ε∞, with ε∞ = 3.64 from r²SCAN's linear response for S1, since this one's own ε∞ wasn't calculated. Adding the shift gives 1.37 eV.

S15, an ordered state, has 36 atoms in the cell that was calculated.
Its relaxation, from the learned potential's structure, with the volume in Å³/atom, the pressure in GPa, the largest force in eV/Å and the energy in meV/atom above the last step's:
32.388 +0.08 0.243 +3.80
33.040 -0.23 0.235 +3.82
32.515 +0.01 0.130 +1.28
32.581 -0.02 0.088 +0.51
32.532 +0.08 0.115 +0.36
32.567 +0.10 0.074 +0.16
32.684 +0.05 0.054 +0.10
32.753 +0.06 0.044 +0.04
32.761 +0.07 0.049 +0.01
32.797 +0.01 0.028 0.00
Relaxed:
P1; a 4.731, b 6.901, c 36.205, α 91.0, β 91.9, γ 91.8
Rb 0.051 0.879 0.531
Rb 0.981 0.844 0.258
Rb 0.605 0.401 0.736
Rb 0.015 0.861 0.394
Rb 0.952 0.831 0.121
Rb 0.412 0.321 0.055
Rb 0.568 0.387 0.599
Rb 0.494 0.352 0.326
Rb 0.088 0.894 0.667
Rb 0.531 0.370 0.463
Rb 0.126 0.914 0.802
Rb 0.455 0.337 0.190
Cu 0.207 0.393 0.873
Cu 0.388 0.823 0.984
Cu 0.726 0.456 0.909
Cu 0.862 0.792 0.948
Cu 0.387 0.907 0.914
Cu 0.388 0.235 0.939
Cu 0.262 0.576 0.933
Cu 0.886 0.119 0.920
Se 0.007 0.708 0.882
Se 0.068 0.080 0.980
Se 0.562 0.154 0.872
Se 0.631 0.522 0.976
Br 0.466 0.837 0.190
Br 0.498 0.852 0.326
Br 0.123 0.403 0.802
Br 0.087 0.395 0.667
Br 0.533 0.870 0.463
Br 0.441 0.826 0.055
Br 0.975 0.344 0.258
Br 0.013 0.361 0.395
Br 0.607 0.901 0.735
Br 0.569 0.887 0.599
Br 0.050 0.379 0.531
Br 0.934 0.331 0.122
Rb has 6 Se/Br at 3.32–3.57 Å; Cu has 2 or 3 Se/Br at 2.31–2.65 Å; Cu–Cu contacts of 2.43–2.51 Å.
By those neighbours, the Rb polyhedra share corners and edges with one another and form sheets; the Cu polyhedra share corners and edges with one another and form sheets. All the bonds between cations and anions together form a three-dimensional network.

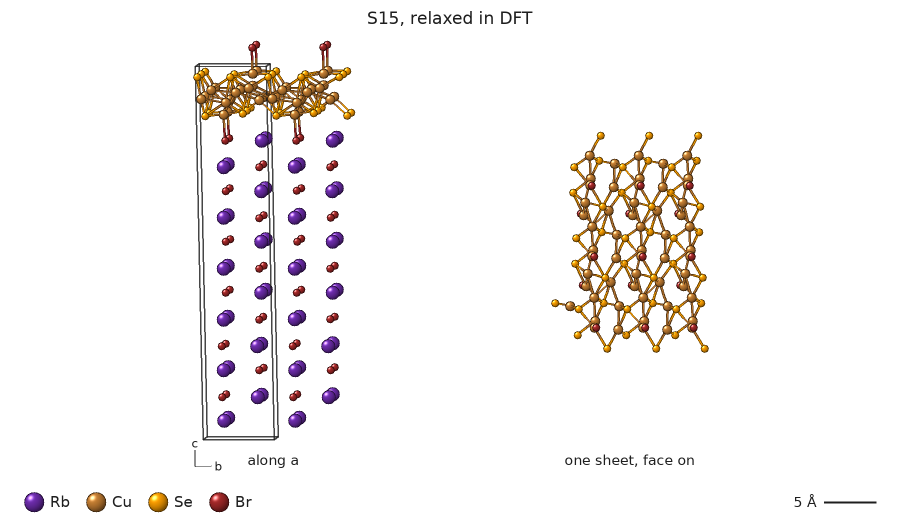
S15, relaxed in DFT, seen along a (left) and as one sheet, face on (right), with its conventional cell outlined. The bonds of Rb are left out.

Volume 32.80 Å³/atom. Energy +9.7 meV/atom above DFT's lowest, where the learned potential had +6.8 above its own lowest of these.
On the final k-mesh, 5×4×1, the largest force is 0.077 eV/Å.
The gap is 0.46 eV, and the smallest direct one 0.69 eV.
The valence top lies at k = (0.400, 0.500, 0.000) in the calculated cell's axes, and is 62% Cu d, 31% Se p and 3% Cu p. Its inverse masses along x, y and z are 0.72, 1.16 and 0.01 per electron mass.
The conduction bottom lies at k = (0.000, 0.000, 0.000) in the calculated cell's axes, and is 40% Cu d, 30% Cu p, 16% Se p and 7% Cu s. Its inverse masses along x, y and z are 3.99, 1.90 and 0.00 per electron mass.
The relaxation and the bands in r²SCAN+rVV10 took 11637 s on 16 CPU cores (AMD EPYC).
In our DFT code, on that code's own k-mesh, r²SCAN without rVV10 gives a gap of 0.47 eV and the hybrid with 27.4% exact exchange 2.03 eV. That share is 1/ε∞, with ε∞ = 3.64 from r²SCAN's linear response for S1, since this one's own ε∞ wasn't calculated. Adding the shift gives 2.03 eV.
The density of states per eV and atom, smeared by 0.1 eV, against the energy in eV from the valence top. An orbital's share counts only what lies in the atoms' spheres. Energies with no states are left out. Columns: total, Cu s, Cu d, Se p, Br p, Rb p, Rb d.
-6.6: 0.08 0.02 0.01 0.01 0.00 0.00 0.00
-6.4: 0.25 0.06 0.02 0.04 0.00 0.00 0.00
-6.2: 0.20 0.05 0.02 0.04 0.00 0.00 0.00
-6.0: 0.15 0.03 0.02 0.03 0.00 0.00 0.00
-5.8: 0.18 0.03 0.03 0.04 0.00 0.00 0.00
-5.6: 0.14 0.02 0.03 0.03 0.00 0.00 0.00
-5.4: 0.18 0.02 0.05 0.04 0.00 0.00 0.00
-5.2: 0.23 0.02 0.06 0.05 0.00 0.00 0.00
-5.0: 0.25 0.02 0.08 0.06 0.00 0.00 0.00
-4.8: 0.21 0.01 0.07 0.05 0.00 0.00 0.00
-4.6: 0.36 0.01 0.13 0.08 0.01 0.00 0.00
-4.4: 0.48 0.01 0.19 0.11 0.01 0.00 0.00
-4.2: 0.45 0.01 0.18 0.09 0.02 0.00 0.00
-4.0: 0.33 0.00 0.15 0.05 0.03 0.00 0.00
-3.8: 0.56 0.01 0.29 0.04 0.08 0.00 0.00
-3.6: 0.71 0.01 0.40 0.03 0.10 0.00 0.00
-3.4: 1.45 0.01 0.52 0.02 0.41 0.01 0.00
-3.2: 2.22 0.01 0.55 0.02 0.80 0.02 0.01
-3.0: 3.12 0.01 0.56 0.02 1.34 0.05 0.02
-2.8: 4.09 0.00 0.66 0.02 1.87 0.05 0.03
-2.6: 1.80 0.01 0.74 0.02 0.55 0.01 0.00
-2.4: 1.02 0.00 0.81 0.02 0.06 0.00 0.00
-2.2: 1.08 0.00 0.93 0.02 0.03 0.00 0.00
-2.0: 1.14 0.01 1.00 0.02 0.03 0.00 0.00
-1.8: 1.02 0.00 0.87 0.02 0.03 0.00 0.00
-1.6: 0.71 0.01 0.58 0.03 0.02 0.00 0.00
-1.4: 0.46 0.00 0.33 0.04 0.01 0.00 0.00
-1.2: 0.40 0.01 0.26 0.05 0.01 0.00 0.00
-1.0: 0.30 0.00 0.19 0.04 0.01 0.00 0.00
-0.8: 0.24 0.00 0.14 0.04 0.01 0.00 0.00
-0.6: 0.16 0.00 0.09 0.03 0.00 0.00 0.00
-0.4: 0.24 0.00 0.13 0.05 0.01 0.00 0.00
-0.2: 0.11 0.00 0.06 0.02 0.00 0.00 0.00
0.0: 0.06 0.00 0.03 0.02 0.00 0.00 0.00
0.2: 0.01 0.00 0.00 0.00 0.00 0.00 0.00
0.4: 0.01 0.00 0.00 0.00 0.00 0.00 0.00
0.6: 0.02 0.00 0.00 0.00 0.00 0.00 0.00
0.8: 0.04 0.00 0.01 0.00 0.00 0.00 0.00
1.0: 0.01 0.00 0.00 0.00 0.00 0.00 0.00
1.2: 0.06 0.00 0.01 0.01 0.00 0.00 0.00
1.4: 0.10 0.01 0.02 0.02 0.00 0.00 0.00
1.6: 0.10 0.01 0.02 0.02 0.00 0.00 0.00
1.8: 0.11 0.01 0.03 0.02 0.00 0.00 0.00
2.0: 0.10 0.01 0.02 0.02 0.00 0.00 0.00
2.2: 0.14 0.01 0.02 0.02 0.00 0.00 0.00
2.4: 0.11 0.01 0.01 0.01 0.00 0.00 0.00
2.6: 0.17 0.02 0.02 0.02 0.00 0.00 0.00
2.8: 0.23 0.02 0.03 0.02 0.00 0.00 0.00
3.0: 0.25 0.03 0.03 0.03 0.00 0.00 0.00
3.2: 0.16 0.02 0.02 0.02 0.00 0.00 0.00
3.4: 0.24 0.01 0.01 0.01 0.01 0.00 0.01
3.6: 0.26 0.01 0.01 0.01 0.01 0.00 0.02
3.8: 0.34 0.02 0.01 0.01 0.01 0.00 0.02
4.0: 0.57 0.02 0.02 0.01 0.01 0.01 0.06
4.2: 0.72 0.02 0.01 0.01 0.02 0.01 0.07
4.4: 0.73 0.02 0.01 0.02 0.02 0.01 0.06
4.6: 0.88 0.02 0.01 0.01 0.03 0.02 0.08
4.8: 1.01 0.02 0.01 0.01 0.05 0.02 0.10
5.0: 0.94 0.02 0.02 0.01 0.05 0.01 0.11
5.2: 0.79 0.02 0.01 0.01 0.06 0.01 0.09
5.4: 0.72 0.02 0.02 0.02 0.05 0.01 0.08
5.6: 0.56 0.02 0.02 0.01 0.03 0.01 0.07

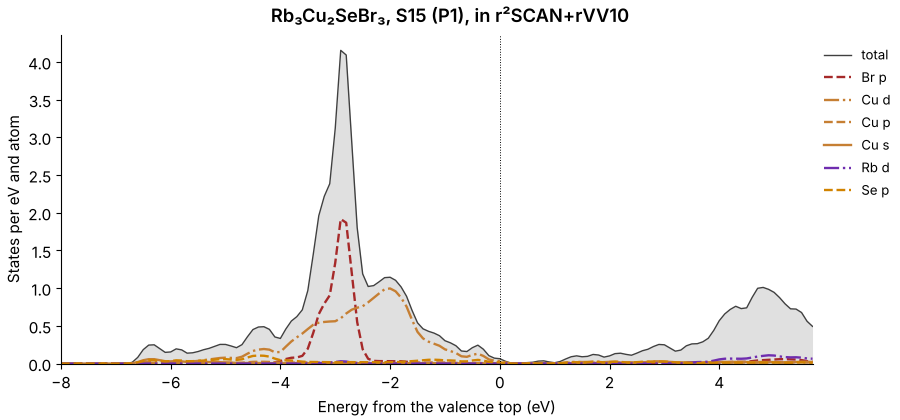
Density of states of S15, smeared by 0.1 eV. The gap on the k-mesh is 0.46 eV. The valence top has most weight on Cu d, and the conduction bottom on Cu d. No bands along a path were calculated for this cell of 36 atoms.

S19, an ordered state, has 36 atoms in the cell that was calculated.
Its relaxation, from the learned potential's structure, with the volume in Å³/atom, the pressure in GPa, the largest force in eV/Å and the energy in meV/atom above the last step's:
32.907 0.00 0.206 +4.75
33.570 -0.35 0.204 +4.83
33.043 -0.02 0.134 +2.72
33.179 -0.12 0.131 +1.44
33.211 +0.18 0.169 +0.72
33.515 -0.16 0.242 +1.08
33.387 -0.10 0.159 +0.47
33.422 -0.12 0.099 +0.24
33.360 -0.10 0.099 +0.22
33.311 -0.08 0.070 +0.07
33.265 -0.07 0.030 0.00
Relaxed:
P1; a 4.836, b 6.896, c 35.980, α 90.4, β 92.7, γ 92.4
Rb 0.929 0.858 0.404
Rb 0.021 0.882 0.675
Rb 0.892 0.850 0.269
Rb 0.974 0.869 0.540
Rb 0.064 0.892 0.810
Rb 0.102 0.907 0.944
Rb 0.447 0.363 0.472
Rb 0.547 0.387 0.743
Rb 0.391 0.353 0.336
Rb 0.498 0.376 0.607
Rb 0.322 0.348 0.201
Rb 0.597 0.396 0.879
Cu 0.911 0.741 0.089
Cu 0.736 0.423 0.044
Cu 0.352 0.819 0.132
Cu 0.238 0.384 0.017
Cu 0.374 0.299 0.091
Cu 0.774 0.088 0.072
Cu 0.390 0.637 0.071
Cu 0.266 0.979 0.064
Se 0.630 0.548 0.126
Se 0.030 0.685 0.025
Se 0.065 0.084 0.123
Se 0.540 0.126 0.016
Br 0.543 0.887 0.742
Br 0.498 0.876 0.607
Br 0.379 0.850 0.203
Br 0.409 0.854 0.336
Br 0.452 0.863 0.472
Br 0.584 0.896 0.878
Br 0.072 0.392 0.811
Br 0.022 0.382 0.675
Br 0.858 0.350 0.268
Br 0.920 0.358 0.404
Br 0.972 0.369 0.539
Br 0.123 0.396 0.944
Rb has 6 Se/Br at 3.34–3.56 Å; Cu has 2 or 3 Se/Br at 2.27–2.73 Å; Cu–Cu contacts of 2.44–2.50 Å.
By those neighbours, the Rb polyhedra share corners and edges with one another and form sheets; the Cu polyhedra share corners and edges with one another and form sheets. All the bonds between cations and anions together form a three-dimensional network.

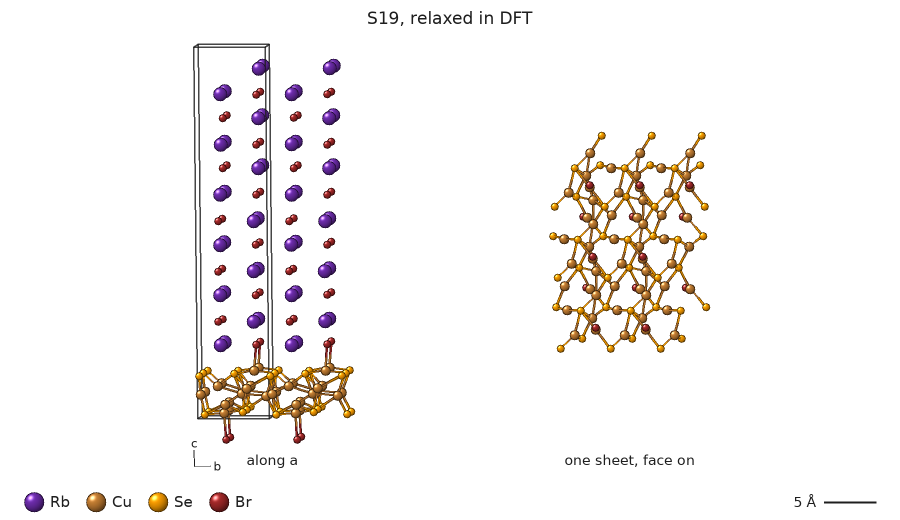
S19, relaxed in DFT, seen along a (left) and as one sheet, face on (right), with its conventional cell outlined. The bonds of Rb are left out.

Volume 33.27 Å³/atom. Energy +10.6 meV/atom above DFT's lowest, where the learned potential had +7.7 above its own lowest of these.
On the final k-mesh, 5×4×1, the largest force is 0.038 eV/Å.
The gap is 0.75 eV, and the smallest direct one 0.90 eV.
The valence top lies at k = (0.400, 0.500, 0.000) in the calculated cell's axes, and is 64% Cu d and 29% Se p. Its inverse masses along x, y and z are 0.69, 1.83 and -0.01 per electron mass.
The conduction bottom lies at k = (0.000, 0.000, 0.000) in the calculated cell's axes, and is 46% Cu p, 32% Cu d, 11% Se p, 4% Se d and 3% Cu s. Its inverse masses along x, y and z are 4.43, 2.16 and 0.00 per electron mass.
The relaxation and the bands in r²SCAN+rVV10 took 11714 s on 16 CPU cores (AMD EPYC).
In our DFT code, on that code's own k-mesh, r²SCAN without rVV10 gives a gap of 0.78 eV and the hybrid with 27.4% exact exchange 2.40 eV. That share is 1/ε∞, with ε∞ = 3.64 from r²SCAN's linear response for S1, since this one's own ε∞ wasn't calculated. Adding the shift gives 2.37 eV.
The density of states per eV and atom, smeared by 0.1 eV, against the energy in eV from the valence top. An orbital's share counts only what lies in the atoms' spheres. Energies with no states are left out. Columns: total, Cu d, Se p, Br p, Rb p, Rb d.
-6.6: 0.04 0.00 0.01 0.00 0.00 0.00
-6.4: 0.20 0.02 0.04 0.00 0.00 0.00
-6.2: 0.17 0.02 0.03 0.00 0.00 0.00
-6.0: 0.20 0.02 0.04 0.00 0.00 0.00
-5.8: 0.18 0.03 0.04 0.00 0.00 0.00
-5.6: 0.15 0.03 0.04 0.00 0.00 0.00
-5.4: 0.19 0.05 0.04 0.00 0.00 0.00
-5.2: 0.28 0.08 0.07 0.00 0.00 0.00
-5.0: 0.20 0.06 0.05 0.00 0.00 0.00
-4.8: 0.20 0.06 0.05 0.00 0.00 0.00
-4.6: 0.31 0.11 0.07 0.00 0.00 0.00
-4.4: 0.49 0.18 0.11 0.01 0.00 0.00
-4.2: 0.50 0.20 0.10 0.01 0.00 0.00
-4.0: 0.37 0.19 0.06 0.02 0.00 0.00
-3.8: 0.40 0.21 0.03 0.05 0.00 0.00
-3.6: 0.69 0.41 0.03 0.08 0.00 0.00
-3.4: 1.01 0.47 0.02 0.21 0.00 0.00
-3.2: 1.99 0.52 0.02 0.69 0.02 0.01
-3.0: 2.46 0.58 0.02 0.94 0.03 0.01
-2.8: 4.33 0.71 0.02 1.95 0.06 0.03
-2.6: 2.85 0.77 0.02 1.12 0.03 0.01
-2.4: 1.14 0.76 0.02 0.16 0.00 0.00
-2.2: 1.18 1.00 0.02 0.05 0.00 0.00
-2.0: 1.20 1.04 0.02 0.04 0.00 0.00
-1.8: 0.98 0.83 0.03 0.03 0.00 0.00
-1.6: 0.75 0.60 0.04 0.02 0.00 0.00
-1.4: 0.51 0.37 0.05 0.01 0.00 0.00
-1.2: 0.37 0.24 0.05 0.01 0.00 0.00
-1.0: 0.32 0.20 0.04 0.01 0.00 0.00
-0.8: 0.22 0.13 0.03 0.01 0.00 0.00
-0.6: 0.23 0.13 0.04 0.01 0.00 0.00
-0.4: 0.18 0.10 0.03 0.01 0.00 0.00
-0.2: 0.07 0.04 0.02 0.00 0.00 0.00
0.0: 0.07 0.03 0.02 0.00 0.00 0.00
0.2: 0.01 0.00 0.00 0.00 0.00 0.00
0.8: 0.01 0.00 0.00 0.00 0.00 0.00
1.0: 0.02 0.00 0.00 0.00 0.00 0.00
1.2: 0.03 0.01 0.00 0.00 0.00 0.00
1.4: 0.07 0.01 0.01 0.00 0.00 0.00
1.6: 0.15 0.03 0.02 0.00 0.00 0.00
1.8: 0.15 0.03 0.03 0.00 0.00 0.00
2.0: 0.13 0.02 0.02 0.00 0.00 0.00
2.2: 0.18 0.03 0.03 0.00 0.00 0.00
2.4: 0.19 0.03 0.03 0.00 0.00 0.00
2.6: 0.16 0.02 0.02 0.00 0.00 0.00
2.8: 0.19 0.03 0.03 0.00 0.00 0.00
3.0: 0.18 0.02 0.02 0.00 0.00 0.00
3.2: 0.13 0.01 0.01 0.00 0.00 0.00
3.4: 0.18 0.01 0.01 0.01 0.00 0.00
3.6: 0.26 0.01 0.01 0.01 0.00 0.01
3.8: 0.34 0.01 0.01 0.01 0.00 0.02
4.0: 0.44 0.01 0.01 0.01 0.00 0.04
4.2: 0.70 0.01 0.01 0.02 0.01 0.07
4.4: 0.77 0.01 0.02 0.02 0.01 0.07
4.6: 0.80 0.01 0.01 0.03 0.02 0.07
4.8: 1.00 0.01 0.01 0.04 0.02 0.09
5.0: 0.95 0.01 0.01 0.05 0.01 0.11
5.2: 0.88 0.01 0.01 0.06 0.01 0.10
5.4: 0.75 0.01 0.01 0.06 0.01 0.09
5.6: 0.62 0.01 0.01 0.04 0.01 0.07
5.8: 0.48 0.01 0.01 0.02 0.00 0.07

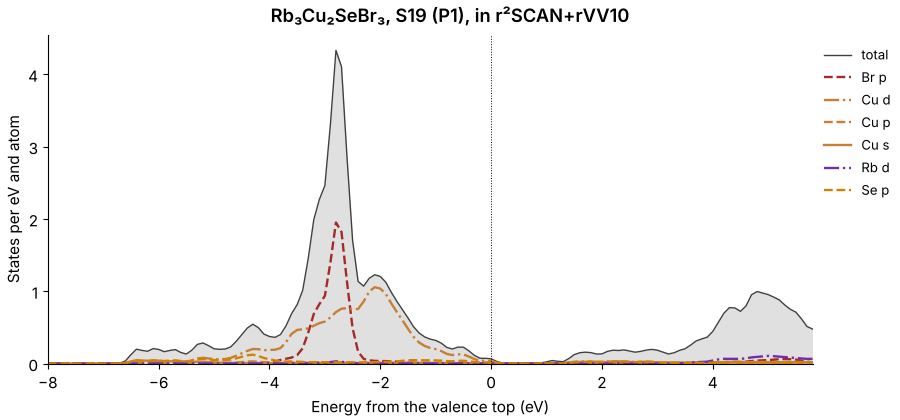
Density of states of S19, smeared by 0.1 eV. The gap on the k-mesh is 0.75 eV. The valence top has most weight on Cu d, and the conduction bottom on Cu p. No bands along a path were calculated for this cell of 36 atoms.

S22, an ordered state, has 36 atoms in the cell that was calculated.
The relaxation didn't finish. Its last structure:
P1; a 4.907, b 6.815, c 35.640, α 89.9, β 86.1, γ 89.1
Rb 0.157 0.957 0.403
Rb 0.026 0.958 0.674
Rb 0.218 0.953 0.268
Rb 0.092 0.958 0.538
Rb 0.962 0.956 0.809
Rb 0.905 0.962 0.944
Rb 0.627 0.457 0.471
Rb 0.489 0.458 0.741
Rb 0.697 0.455 0.335
Rb 0.558 0.458 0.606
Rb 0.774 0.459 0.201
Rb 0.417 0.455 0.876
Cu 0.539 0.149 0.070
Cu 0.718 0.426 0.014
Cu 0.172 0.992 0.117
Cu 0.222 0.497 0.028
Cu 0.657 0.924 0.130
Cu 0.531 0.661 0.074
Cu 0.046 0.184 0.057
Cu 0.024 0.679 0.088
Se 0.835 0.239 0.116
Se 0.390 0.179 0.010
Se 0.325 0.675 0.135
Se 0.877 0.740 0.029
Br 0.493 0.958 0.742
Br 0.559 0.958 0.606
Br 0.745 0.952 0.203
Br 0.688 0.955 0.336
Br 0.625 0.957 0.471
Br 0.432 0.955 0.877
Br 0.954 0.456 0.808
Br 0.024 0.458 0.673
Br 0.235 0.453 0.267
Br 0.162 0.457 0.403
Br 0.093 0.458 0.538
Br 0.880 0.454 0.941
Rb has 6 or 7 Se/Br at 3.36–3.77 Å; Cu has 2 or 3 Se/Br at 2.30–2.67 Å; Cu–Cu contacts of 2.49–2.51 Å.
By those neighbours, the Rb polyhedra share corners and edges with one another and form sheets; the Cu polyhedra share corners with one another and form sheets. All the bonds between cations and anions together form a three-dimensional network.
Volume 33.02 Å³/atom. Energy +13.7 meV/atom above DFT's lowest, where the learned potential had +8.3 above its own lowest of these.
On the final k-mesh, 5×4×1, the largest force is 0.079 eV/Å.
The gap is 0.95 eV, and the smallest direct one 1.00 eV.
The valence top lies at k = (0.000, 0.500, 0.000) in the calculated cell's axes, and is 70% Cu d, 22% Se p and 3% Cu s. Its inverse masses along x, y and z are -1.69, -0.50 and 0.00 per electron mass.
The conduction bottom lies at k = (0.000, 0.000, 0.000) in the calculated cell's axes, and is 38% Cu p, 33% Cu d, 11% Se p, 11% Cu s and 4% Br p. Its inverse masses along x, y and z are 6.29, 1.21 and 0.00 per electron mass.
The relaxation and the bands in r²SCAN+rVV10 took 27056 s on 16 CPU cores (Intel(R) Xeon(R) Processor).
In our DFT code, on that code's own k-mesh, r²SCAN without rVV10 gives a gap of 0.95 eV and the hybrid with 27.4% exact exchange 2.63 eV. That share is 1/ε∞, with ε∞ = 3.64 from r²SCAN's linear response for S1, since this one's own ε∞ wasn't calculated. Adding the shift gives 2.63 eV.

S3, an ordered state, has 36 atoms in the cell that was calculated.
Its relaxation, from the learned potential's structure, with the volume in Å³/atom, the pressure in GPa, the largest force in eV/Å and the energy in meV/atom above the last step's:
32.746 +0.03 0.300 +3.02
33.405 -0.32 0.293 +3.38
32.916 +0.03 0.078 +0.10
33.024 +0.06 0.095 +0.13
33.006 -0.38 0.035 -0.03
32.708 +0.15 0.129 +0.53
32.795 +0.03 0.030 0.00
Relaxed:
P1; a 4.830, b 6.824, c 36.005, α 94.3, β 93.8, γ 90.0
Rb 0.024 0.221 0.531
Rb 0.880 0.115 0.261
Rb 0.605 0.799 0.733
Rb 0.953 0.169 0.396
Rb 0.800 0.061 0.126
Rb 0.315 0.540 0.057
Rb 0.550 0.747 0.598
Rb 0.422 0.642 0.328
Rb 0.099 0.274 0.667
Rb 0.487 0.695 0.463
Rb 0.188 0.320 0.802
Rb 0.361 0.588 0.192
Cu 0.044 0.875 0.867
Cu 0.600 0.986 0.965
Cu 0.500 0.618 0.944
Cu 0.106 0.983 0.992
Cu 0.564 0.872 0.894
Cu 0.489 0.241 0.915
Cu 0.987 0.111 0.926
Cu 0.988 0.746 0.933
Se 0.748 0.148 0.866
Se 0.309 0.268 0.972
Se 0.267 0.591 0.887
Se 0.811 0.710 0.993
Br 0.341 0.088 0.193
Br 0.417 0.142 0.328
Br 0.128 0.821 0.798
Br 0.078 0.773 0.666
Br 0.489 0.195 0.464
Br 0.257 0.038 0.060
Br 0.891 0.615 0.260
Br 0.955 0.668 0.395
Br 0.642 0.300 0.735
Br 0.561 0.248 0.599
Br 0.019 0.721 0.531
Br 0.836 0.561 0.124
Rb has 6 or 7 Se/Br at 3.32–3.67 Å; Cu has 2 or 3 Se/Br at 2.28–2.53 Å.
By those neighbours, the Rb polyhedra share corners and edges with one another and form sheets; the Cu polyhedra share corners with one another and form chains. All the bonds between cations and anions together form a three-dimensional network.

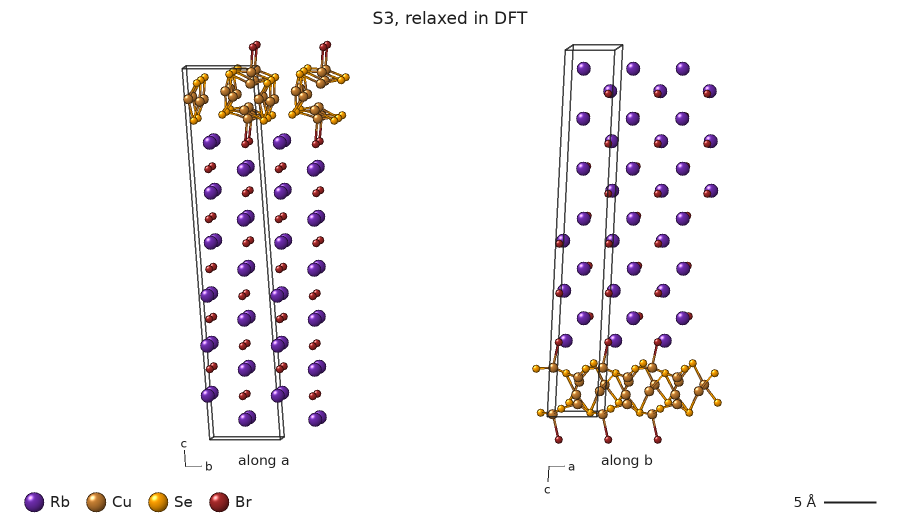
S3, relaxed in DFT, seen along a (left) and along b (right), with its conventional cell outlined. The bonds of Rb are left out.

Volume 32.80 Å³/atom. Energy +1.6 meV/atom above DFT's lowest, where the learned potential had +1.5 above its own lowest of these.
On the final k-mesh, 5×4×1, the largest force is 0.035 eV/Å.
The gap is 0.80 eV, and the smallest direct one 1.05 eV.
The valence top lies at k = (0.000, 0.500, 0.000) in the calculated cell's axes, and is 67% Cu d, 20% Se p, 6% Cu s and 4% Br p. Its inverse masses along x, y and z are 3.33, 0.56 and 0.00 per electron mass.
The conduction bottom lies at k = (0.000, 0.000, 0.000) in the calculated cell's axes, and is 58% Cu p, 24% Cu d, 7% Se p and 4% Se d. Its inverse masses along x, y and z are 4.93, 1.54 and 0.00 per electron mass.
The relaxation and the bands in r²SCAN+rVV10 took 23022 s on 16 CPU cores (Intel(R) Xeon(R) Processor).
In our DFT code, on that code's own k-mesh, r²SCAN without rVV10 gives a gap of 0.87 eV and the hybrid with 27.4% exact exchange 2.52 eV. That share is 1/ε∞, with ε∞ = 3.64 from r²SCAN's linear response for S1, since this one's own ε∞ wasn't calculated. Adding the shift gives 2.45 eV.
The density of states per eV and atom, smeared by 0.1 eV, against the energy in eV from the valence top. An orbital's share counts only what lies in the atoms' spheres. Energies with no states are left out. Columns: total, Cu s, Cu d, Se p, Br p, Rb p, Rb d.
-6.4: 0.09 0.02 0.01 0.01 0.00 0.00 0.00
-6.2: 0.20 0.05 0.02 0.04 0.00 0.00 0.00
-6.0: 0.20 0.04 0.03 0.04 0.00 0.00 0.00
-5.8: 0.10 0.02 0.01 0.02 0.00 0.00 0.00
-5.6: 0.17 0.03 0.03 0.04 0.00 0.00 0.00
-5.4: 0.17 0.02 0.04 0.04 0.00 0.00 0.00
-5.2: 0.24 0.03 0.06 0.06 0.00 0.00 0.00
-5.0: 0.25 0.02 0.07 0.06 0.00 0.00 0.00
-4.8: 0.23 0.02 0.07 0.05 0.00 0.00 0.00
-4.6: 0.25 0.02 0.08 0.06 0.00 0.00 0.00
-4.4: 0.37 0.01 0.13 0.08 0.01 0.00 0.00
-4.2: 0.44 0.01 0.17 0.09 0.02 0.00 0.00
-4.0: 0.39 0.01 0.15 0.07 0.03 0.00 0.00
-3.8: 0.49 0.01 0.20 0.07 0.07 0.00 0.00
-3.6: 0.51 0.01 0.28 0.05 0.04 0.00 0.00
-3.4: 0.77 0.01 0.49 0.04 0.06 0.00 0.00
-3.2: 1.25 0.01 0.53 0.02 0.29 0.00 0.00
-3.0: 2.29 0.01 0.75 0.02 0.72 0.02 0.01
-2.8: 2.61 0.01 0.73 0.02 0.94 0.04 0.01
-2.6: 4.32 0.00 0.57 0.02 2.04 0.06 0.03
-2.4: 2.38 0.00 0.71 0.02 0.91 0.03 0.01
-2.2: 1.20 0.01 0.89 0.02 0.12 0.00 0.00
-2.0: 1.21 0.01 1.02 0.02 0.05 0.00 0.00
-1.8: 1.07 0.01 0.91 0.02 0.04 0.00 0.00
-1.6: 0.86 0.01 0.72 0.03 0.03 0.00 0.00
-1.4: 0.64 0.01 0.49 0.04 0.02 0.00 0.00
-1.2: 0.42 0.01 0.27 0.05 0.01 0.00 0.00
-1.0: 0.44 0.01 0.26 0.06 0.01 0.00 0.00
-0.8: 0.37 0.01 0.21 0.06 0.01 0.00 0.00
-0.6: 0.23 0.00 0.13 0.04 0.00 0.00 0.00
-0.4: 0.17 0.00 0.09 0.03 0.01 0.00 0.00
-0.2: 0.11 0.00 0.06 0.02 0.00 0.00 0.00
0.0: 0.04 0.00 0.02 0.01 0.00 0.00 0.00
0.8: 0.02 0.00 0.00 0.00 0.00 0.00 0.00
1.0: 0.04 0.00 0.01 0.00 0.00 0.00 0.00
1.2: 0.10 0.01 0.03 0.02 0.00 0.00 0.00
1.4: 0.15 0.01 0.04 0.03 0.00 0.00 0.00
1.6: 0.02 0.00 0.01 0.00 0.00 0.00 0.00
1.8: 0.07 0.00 0.01 0.01 0.00 0.00 0.00
2.0: 0.08 0.00 0.02 0.01 0.00 0.00 0.00
2.2: 0.09 0.01 0.02 0.01 0.00 0.00 0.00
2.4: 0.13 0.01 0.02 0.02 0.00 0.00 0.00
2.6: 0.15 0.01 0.03 0.02 0.00 0.00 0.00
2.8: 0.17 0.02 0.02 0.02 0.00 0.00 0.00
3.0: 0.20 0.02 0.02 0.02 0.00 0.00 0.00
3.2: 0.15 0.01 0.01 0.01 0.00 0.00 0.00
3.4: 0.17 0.02 0.01 0.01 0.00 0.00 0.00
3.6: 0.25 0.02 0.02 0.02 0.01 0.00 0.00
3.8: 0.39 0.03 0.02 0.02 0.01 0.00 0.02
4.0: 0.37 0.02 0.02 0.01 0.01 0.00 0.02
4.2: 0.41 0.01 0.01 0.01 0.01 0.00 0.04
4.4: 0.59 0.01 0.01 0.01 0.02 0.01 0.06
4.6: 0.71 0.01 0.01 0.01 0.02 0.01 0.07
4.8: 0.77 0.02 0.01 0.01 0.03 0.02 0.07
5.0: 0.93 0.02 0.01 0.01 0.04 0.02 0.09
5.2: 0.95 0.02 0.01 0.01 0.05 0.01 0.11
5.4: 0.85 0.02 0.01 0.01 0.06 0.01 0.09
5.6: 0.74 0.02 0.01 0.01 0.06 0.01 0.09
5.8: 0.63 0.02 0.02 0.01 0.04 0.01 0.07
6.0: 0.48 0.01 0.01 0.01 0.02 0.00 0.07

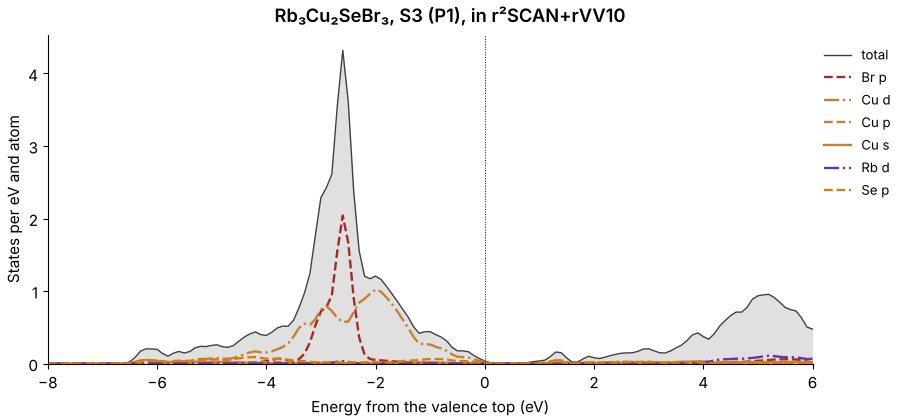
Density of states of S3, smeared by 0.1 eV. The gap on the k-mesh is 0.80 eV. The valence top has most weight on Cu d, and the conduction bottom on Cu p. No bands along a path were calculated for this cell of 36 atoms.

S374, an ordered state, has 36 atoms in the cell that was calculated.
Relaxed:
P1; a 4.234, b 8.239, c 31.126, α 92.2, β 90.1, γ 101.3
Rb 0.418 0.082 0.756
Rb 0.919 0.380 0.480
Rb 0.942 0.365 0.348
Rb 0.271 0.737 0.014
Rb 0.447 0.150 0.883
Rb 0.574 0.492 0.622
Rb 0.705 0.897 0.350
Rb 0.606 0.559 0.749
Rb 0.730 0.904 0.488
Rb 0.156 0.256 0.028
Rb 0.267 0.672 0.890
Rb 0.763 0.969 0.615
Cu 0.516 0.135 0.168
Cu 0.638 0.784 0.137
Cu 0.797 0.142 0.243
Cu 0.006 0.816 0.245
Cu 0.377 0.315 0.235
Cu 0.078 0.571 0.150
Cu 0.936 0.475 0.225
Cu 0.457 0.683 0.210
Se 0.271 0.078 0.280
Se 0.170 0.858 0.172
Se 0.620 0.588 0.275
Se 0.050 0.290 0.169
Br 0.703 0.547 0.085
Br 0.694 0.457 0.957
Br 0.344 0.181 0.548
Br 0.506 0.591 0.415
Br 0.994 0.280 0.687
Br 0.030 0.361 0.817
Br 0.610 0.022 0.084
Br 0.869 0.953 0.951
Br 0.149 0.691 0.553
Br 0.299 0.108 0.418
Br 0.187 0.771 0.683
Br 0.839 0.869 0.821
Rb has 6 to 8 Se/Br at 3.25–3.88 Å; Cu has 2 to 4 Se/Br at 2.33–2.79 Å; Cu–Cu contacts of 2.50 Å.
By those neighbours, the Rb polyhedra share corners, edges and faces with one another and form sheets; the Cu polyhedra share corners and edges with one another and form sheets. All the bonds between cations and anions together form a three-dimensional network.
Volume 29.56 Å³/atom. Energy +39.3 meV/atom above DFT's lowest, where the learned potential had +34.5 above its own lowest of these.
On the final k-mesh, 6×3×1, the largest force is 0.046 eV/Å.
The gap is 1.08 eV, and direct.
The valence top lies at k = (0.000, 0.000, 0.000) in the calculated cell's axes, and is 66% Cu d, 24% Se p, 4% Cu p and 4% Br p. Its inverse masses along x, y and z are 1.61, 0.56 and -0.01 per electron mass.
The conduction bottom lies at k = (0.000, 0.000, 0.000) in the calculated cell's axes, and is 35% Cu d, 20% Cu s, 13% Se p, 13% Se s and 10% Cu p. Its inverse masses along x, y and z are 2.30, 3.29 and 0.03 per electron mass.
The relaxation and the bands in r²SCAN+rVV10 took 17945 s on 16 CPU cores (AMD EPYC).
In our DFT code, on that code's own k-mesh, r²SCAN without rVV10 gives a gap of 1.10 eV and the hybrid with 27.4% exact exchange 2.96 eV. That share is 1/ε∞, with ε∞ = 3.64 from r²SCAN's linear response for S1, since this one's own ε∞ wasn't calculated. Adding the shift gives 2.95 eV.

S4, an ordered state, has 36 atoms in the cell that was calculated.
Its relaxation, from the learned potential's structure, with the volume in Å³/atom, the pressure in GPa, the largest force in eV/Å and the energy in meV/atom above the last step's:
31.460 +0.13 0.226 +4.44
32.093 -0.31 0.225 +4.43
31.989 -0.18 0.100 +1.28
31.869 +0.17 0.105 +0.79
32.008 +0.13 0.031 +0.38
32.309 +0.04 0.073 +0.15
32.614 +0.03 0.064 +0.14
32.870 -0.11 0.085 +0.42
32.650 -0.12 0.054 +0.10
32.546 -0.05 0.075 +0.10
32.476 0.00 0.041 +0.02
32.458 -0.02 0.043 +0.01
32.440 +0.03 0.011 0.00
Relaxed:
P1; a 4.729, b 6.809, c 36.430, α 84.7, β 90.0, γ 89.1
Rb 0.418 0.761 0.529
Rb 0.417 0.897 0.257
Rb 0.920 0.160 0.734
Rb 0.418 0.829 0.393
Rb 0.417 0.965 0.120
Rb 0.914 0.498 0.054
Rb 0.919 0.228 0.597
Rb 0.917 0.363 0.325
Rb 0.419 0.694 0.665
Rb 0.918 0.295 0.461
Rb 0.420 0.628 0.800
Rb 0.916 0.431 0.189
Cu 0.918 0.074 0.909
Cu 0.418 0.054 0.945
Cu 0.805 0.389 0.940
Cu 0.917 0.036 0.982
Cu 0.418 0.092 0.873
Cu 0.529 0.739 0.914
Cu 0.030 0.729 0.940
Cu 0.304 0.400 0.915
Se 0.126 0.815 0.876
Se 0.627 0.761 0.978
Se 0.708 0.367 0.877
Se 0.209 0.313 0.978
Br 0.917 0.931 0.189
Br 0.917 0.863 0.325
Br 0.421 0.128 0.800
Br 0.419 0.194 0.665
Br 0.918 0.795 0.461
Br 0.916 0.998 0.054
Br 0.417 0.397 0.257
Br 0.418 0.329 0.393
Br 0.919 0.661 0.733
Br 0.919 0.728 0.597
Br 0.418 0.261 0.529
Br 0.416 0.465 0.121
Rb has 6 Se/Br at 3.37–3.43 Å; Cu has 2 or 3 Se/Br at 2.35–2.64 Å.
By those neighbours, the Rb polyhedra share corners and edges with one another and form sheets; the Cu polyhedra share corners with one another and form chains. All the bonds between cations and anions together form a three-dimensional network.

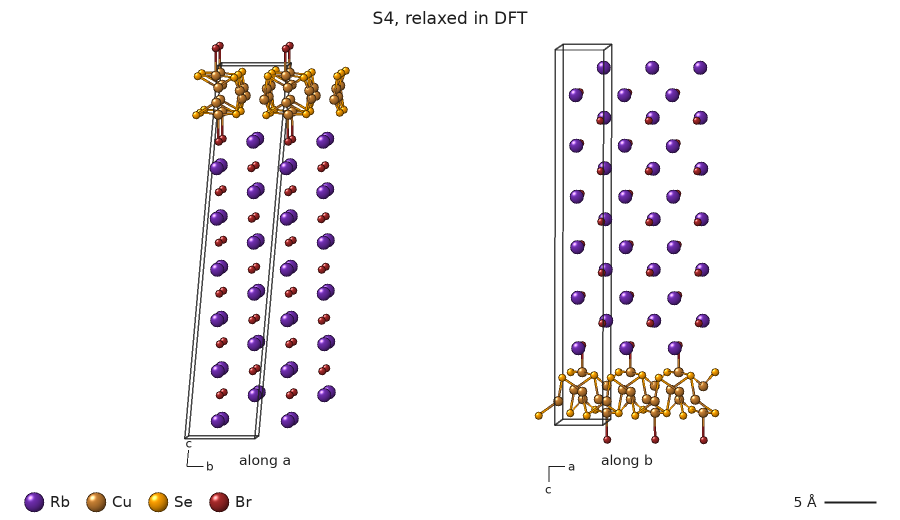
S4, relaxed in DFT, seen along a (left) and along b (right), with its conventional cell outlined. The bonds of Rb are left out.

Volume 32.44 Å³/atom. Energy +8.5 meV/atom above DFT's lowest, where the learned potential had +1.8 above its own lowest of these.
On the final k-mesh, 5×4×1, the largest force is 0.047 eV/Å.
The gap is 0.82 eV, and direct.
The valence top lies at k = (0.000, 0.000, 0.000) in the calculated cell's axes, and is 61% Cu d and 35% Se p. Its inverse masses along x, y and z are 1.50, 1.79 and 0.00 per electron mass.
The conduction bottom lies at k = (0.000, 0.000, 0.000) in the calculated cell's axes, and is 35% Cu p, 27% Cu d, 20% Cu s, 10% Se p and 5% Se d. Its inverse masses along x, y and z are 5.03, 1.18 and 0.00 per electron mass.
The relaxation and the bands in r²SCAN+rVV10 took 3606 s on 16 CPU cores (AMD EPYC), not counting earlier runs of it.
In our DFT code, on that code's own k-mesh, r²SCAN without rVV10 gives a gap of 0.84 eV and the hybrid with 27.4% exact exchange 2.52 eV. That share is 1/ε∞, with ε∞ = 3.64 from r²SCAN's linear response for S1, since this one's own ε∞ wasn't calculated. Adding the shift gives 2.51 eV.
The density of states per eV and atom, smeared by 0.1 eV, against the energy in eV from the valence top. An orbital's share counts only what lies in the atoms' spheres. Energies with no states are left out. Columns: total, Cu s, Cu d, Se p, Br p, Rb p, Rb d.
-6.6: 0.02 0.01 0.00 0.00 0.00 0.00 0.00
-6.4: 0.24 0.06 0.02 0.04 0.00 0.00 0.00
-6.2: 0.31 0.07 0.03 0.06 0.00 0.00 0.00
-6.0: 0.13 0.03 0.01 0.03 0.00 0.00 0.00
-5.8: 0.10 0.01 0.02 0.02 0.00 0.00 0.00
-5.6: 0.15 0.02 0.03 0.03 0.00 0.00 0.00
-5.4: 0.23 0.03 0.05 0.05 0.00 0.00 0.00
-5.2: 0.22 0.02 0.06 0.05 0.00 0.00 0.00
-5.0: 0.25 0.02 0.08 0.06 0.00 0.00 0.00
-4.8: 0.30 0.01 0.11 0.07 0.00 0.00 0.00
-4.6: 0.33 0.01 0.12 0.08 0.00 0.00 0.00
-4.4: 0.48 0.01 0.17 0.12 0.01 0.00 0.00
-4.2: 0.43 0.00 0.16 0.10 0.01 0.00 0.00
-4.0: 0.22 0.00 0.11 0.03 0.01 0.00 0.00
-3.8: 0.50 0.01 0.28 0.03 0.06 0.00 0.00
-3.6: 0.46 0.01 0.28 0.01 0.06 0.00 0.00
-3.4: 0.80 0.01 0.35 0.01 0.18 0.00 0.00
-3.2: 2.16 0.01 0.74 0.02 0.64 0.01 0.01
-3.0: 2.54 0.01 0.79 0.02 0.84 0.03 0.01
-2.8: 4.40 0.01 0.91 0.02 1.86 0.06 0.03
-2.6: 3.28 0.01 0.83 0.03 1.32 0.04 0.02
-2.4: 1.27 0.00 0.75 0.02 0.24 0.01 0.00
-2.2: 1.03 0.00 0.85 0.02 0.05 0.00 0.00
-2.0: 1.19 0.00 1.03 0.02 0.04 0.00 0.00
-1.8: 0.97 0.01 0.84 0.02 0.03 0.00 0.00
-1.6: 0.59 0.00 0.46 0.03 0.02 0.00 0.00
-1.4: 0.43 0.00 0.30 0.05 0.01 0.00 0.00
-1.2: 0.28 0.00 0.18 0.04 0.01 0.00 0.00
-1.0: 0.30 0.00 0.18 0.04 0.01 0.00 0.00
-0.8: 0.31 0.00 0.18 0.05 0.01 0.00 0.00
-0.6: 0.25 0.00 0.14 0.05 0.01 0.00 0.00
-0.4: 0.16 0.00 0.09 0.03 0.00 0.00 0.00
-0.2: 0.09 0.00 0.04 0.02 0.00 0.00 0.00
0.0: 0.04 0.00 0.02 0.01 0.00 0.00 0.00
0.8: 0.01 0.00 0.00 0.00 0.00 0.00 0.00
1.0: 0.03 0.00 0.00 0.00 0.00 0.00 0.00
1.2: 0.03 0.00 0.01 0.00 0.00 0.00 0.00
1.4: 0.11 0.01 0.03 0.02 0.00 0.00 0.00
1.6: 0.13 0.01 0.03 0.02 0.00 0.00 0.00
1.8: 0.21 0.01 0.04 0.03 0.00 0.00 0.00
2.0: 0.19 0.02 0.03 0.03 0.00 0.00 0.00
2.2: 0.15 0.02 0.03 0.02 0.00 0.00 0.00
2.4: 0.10 0.01 0.02 0.02 0.00 0.00 0.00
2.6: 0.16 0.02 0.02 0.03 0.00 0.00 0.00
2.8: 0.14 0.01 0.02 0.02 0.00 0.00 0.00
3.0: 0.09 0.01 0.01 0.01 0.00 0.00 0.00
3.2: 0.12 0.01 0.01 0.01 0.00 0.00 0.00
3.4: 0.17 0.02 0.02 0.02 0.00 0.00 0.00
3.6: 0.39 0.03 0.03 0.03 0.01 0.00 0.02
3.8: 0.33 0.02 0.02 0.01 0.01 0.00 0.02
4.0: 0.41 0.02 0.01 0.01 0.01 0.00 0.03
4.2: 0.60 0.02 0.01 0.01 0.02 0.01 0.06
4.4: 0.70 0.02 0.01 0.01 0.02 0.01 0.07
4.6: 0.69 0.02 0.01 0.01 0.02 0.01 0.06
4.8: 0.94 0.02 0.01 0.01 0.04 0.02 0.09
5.0: 0.97 0.02 0.01 0.01 0.04 0.02 0.11
5.2: 0.89 0.02 0.01 0.02 0.06 0.01 0.10
5.4: 0.79 0.02 0.01 0.01 0.06 0.01 0.09
5.6: 0.74 0.02 0.02 0.02 0.05 0.01 0.09
5.8: 0.45 0.02 0.01 0.01 0.02 0.00 0.06
6.0: 0.54 0.02 0.01 0.01 0.02 0.00 0.08

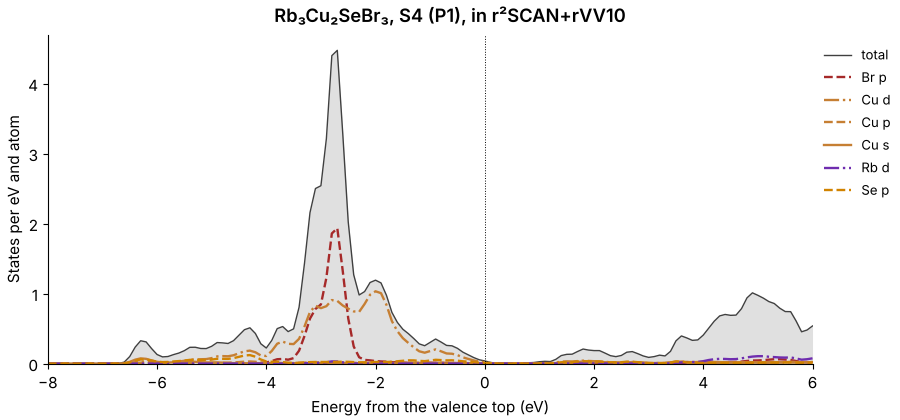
Density of states of S4, smeared by 0.1 eV. The gap on the k-mesh is 0.82 eV. The valence top has most weight on Cu d, and the conduction bottom on Cu p. No bands along a path were calculated for this cell of 36 atoms.

S5, an ordered state, has 36 atoms in the cell that was calculated.
Its relaxation, from the learned potential's structure, with the volume in Å³/atom, the pressure in GPa, the largest force in eV/Å and the energy in meV/atom above the last step's:
32.886 +0.04 0.205 +3.71
33.548 -0.35 0.183 +4.14
32.897 +0.05 0.108 +1.88
33.068 -0.03 0.075 +1.37
33.152 -0.13 0.103 +1.10
33.117 -0.15 0.151 +0.89
32.971 -0.04 0.084 +0.52
32.889 +0.01 0.049 +0.36
32.857 -0.09 0.123 +0.32
32.774 +0.16 0.066 +0.14
32.938 +0.23 0.174 +0.42
33.078 -0.26 0.106 +0.27
32.890 +0.01 0.054 +0.13
32.924 +0.15 0.036 +0.07
33.178 -0.21 0.261 +0.83
33.005 -0.17 0.075 +0.08
32.966 +0.26 0.064 +0.01
32.978 0.00 0.054 0.00
The relaxation didn't finish. Its last structure:
P1; a 4.799, b 6.854, c 36.248, α 94.8, β 91.1, γ 91.8
Rb 0.088 0.735 0.182
Rb 0.136 0.850 0.453
Rb 0.159 0.909 0.589
Rb 0.066 0.680 0.048
Rb 0.112 0.792 0.318
Rb 0.181 0.969 0.725
Rb 0.692 0.493 0.791
Rb 0.579 0.205 0.114
Rb 0.624 0.321 0.385
Rb 0.648 0.380 0.521
Rb 0.600 0.263 0.250
Rb 0.671 0.439 0.657
Cu 0.647 0.042 0.865
Cu 0.709 0.442 0.906
Cu 0.600 0.137 0.941
Cu 0.213 0.381 0.927
Cu 0.158 0.035 0.899
Cu 0.049 0.731 0.934
Cu 0.545 0.792 0.913
Cu 0.112 0.131 0.975
Se 0.417 0.871 0.974
Se 0.341 0.302 0.865
Se 0.855 0.417 0.969
Se 0.903 0.756 0.871
Br 0.576 0.705 0.115
Br 0.136 0.350 0.453
Br 0.159 0.409 0.589
Br 0.112 0.292 0.318
Br 0.182 0.468 0.725
Br 0.600 0.763 0.250
Br 0.069 0.174 0.048
Br 0.647 0.880 0.521
Br 0.670 0.939 0.657
Br 0.624 0.821 0.386
Br 0.691 0.000 0.792
Br 0.089 0.234 0.182
Rb has 6 Se/Br at 3.38–3.52 Å; Cu has 2 or 3 Se/Br at 2.33–2.73 Å; Cu–Cu contacts of 2.50 Å.
By those neighbours, the Rb polyhedra share corners and edges with one another and form sheets; the Cu polyhedra share corners and edges with one another and form sheets. All the bonds between cations and anions together form a three-dimensional network.

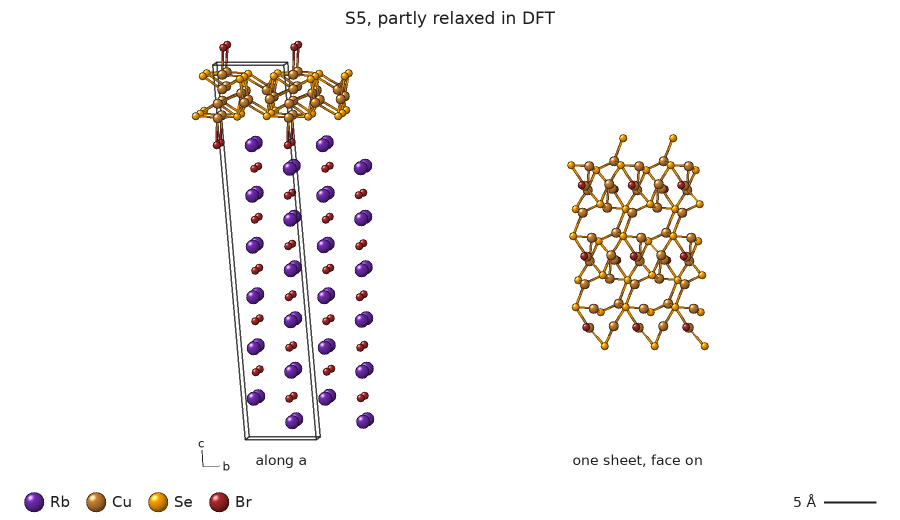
S5, partly relaxed in DFT, seen along a (left) and as one sheet, face on (right), with its conventional cell outlined. The bonds of Rb are left out.

Volume 32.98 Å³/atom. Energy +8.4 meV/atom above DFT's lowest, where the learned potential had +3.5 above its own lowest of these.
On the final k-mesh, 5×4×1, the largest force is 0.044 eV/Å.
The gap is 0.67 eV, and the smallest direct one 0.71 eV.
The valence top lies at k = (-0.200, 0.250, 0.000) in the calculated cell's axes, and is 62% Cu d and 31% Se p. Its inverse masses along x, y and z are 0.93, 2.46 and -0.01 per electron mass.
The conduction bottom lies at k = (0.000, 0.000, 0.000) in the calculated cell's axes, and is 45% Cu p, 28% Cu d, 11% Cu s, 8% Se p and 4% Se d. Its inverse masses along x, y and z are 5.65, 2.03 and 0.00 per electron mass.
The relaxation and the bands in r²SCAN+rVV10 took 23644 s on 16 CPU cores (AMD EPYC).
In our DFT code, on that code's own k-mesh, r²SCAN without rVV10 gives a gap of 0.72 eV and the hybrid with 27.4% exact exchange 2.36 eV. That share is 1/ε∞, with ε∞ = 3.64 from r²SCAN's linear response for S1, since this one's own ε∞ wasn't calculated. Adding the shift gives 2.32 eV.
The density of states per eV and atom, smeared by 0.1 eV, against the energy in eV from the valence top. An orbital's share counts only what lies in the atoms' spheres. Energies with no states are left out. Columns: total, Cu s, Cu d, Se p, Br p, Rb p, Rb d.
-6.6: 0.01 0.00 0.00 0.00 0.00 0.00 0.00
-6.4: 0.21 0.05 0.02 0.04 0.00 0.00 0.00
-6.2: 0.29 0.07 0.03 0.06 0.00 0.00 0.00
-6.0: 0.15 0.03 0.02 0.03 0.00 0.00 0.00
-5.8: 0.15 0.02 0.02 0.03 0.00 0.00 0.00
-5.6: 0.17 0.02 0.03 0.04 0.00 0.00 0.00
-5.4: 0.24 0.03 0.06 0.06 0.00 0.00 0.00
-5.2: 0.21 0.02 0.06 0.05 0.00 0.00 0.00
-5.0: 0.22 0.01 0.07 0.05 0.00 0.00 0.00
-4.8: 0.30 0.01 0.10 0.07 0.00 0.00 0.00
-4.6: 0.33 0.01 0.12 0.08 0.00 0.00 0.00
-4.4: 0.52 0.01 0.19 0.12 0.01 0.00 0.00
-4.2: 0.36 0.01 0.14 0.08 0.01 0.00 0.00
-4.0: 0.32 0.01 0.17 0.04 0.02 0.00 0.00
-3.8: 0.42 0.01 0.26 0.03 0.03 0.00 0.00
-3.6: 0.51 0.01 0.28 0.01 0.08 0.00 0.00
-3.4: 1.10 0.01 0.53 0.02 0.23 0.00 0.00
-3.2: 2.09 0.01 0.64 0.02 0.67 0.02 0.01
-3.0: 2.53 0.01 0.69 0.02 0.91 0.03 0.01
-2.8: 4.49 0.01 0.80 0.02 1.98 0.06 0.03
-2.6: 2.93 0.01 0.82 0.02 1.14 0.03 0.01
-2.4: 1.30 0.01 0.88 0.02 0.18 0.00 0.00
-2.2: 1.17 0.00 0.98 0.02 0.05 0.00 0.00
-2.0: 1.08 0.01 0.92 0.02 0.04 0.00 0.00
-1.8: 0.94 0.01 0.80 0.03 0.03 0.00 0.00
-1.6: 0.60 0.00 0.47 0.04 0.02 0.00 0.00
-1.4: 0.41 0.00 0.29 0.04 0.01 0.00 0.00
-1.2: 0.31 0.00 0.20 0.04 0.01 0.00 0.00
-1.0: 0.33 0.01 0.20 0.05 0.01 0.00 0.00
-0.8: 0.34 0.01 0.19 0.06 0.01 0.00 0.00
-0.6: 0.18 0.00 0.10 0.03 0.01 0.00 0.00
-0.4: 0.11 0.00 0.06 0.02 0.00 0.00 0.00
-0.2: 0.06 0.00 0.03 0.01 0.00 0.00 0.00
0.0: 0.06 0.00 0.03 0.01 0.00 0.00 0.00
0.6: 0.01 0.00 0.00 0.00 0.00 0.00 0.00
0.8: 0.01 0.00 0.00 0.00 0.00 0.00 0.00
1.0: 0.02 0.00 0.00 0.00 0.00 0.00 0.00
1.2: 0.05 0.00 0.01 0.01 0.00 0.00 0.00
1.4: 0.12 0.01 0.03 0.02 0.00 0.00 0.00
1.6: 0.18 0.01 0.04 0.03 0.00 0.00 0.00
1.8: 0.12 0.01 0.02 0.02 0.00 0.00 0.00
2.0: 0.14 0.01 0.03 0.02 0.00 0.00 0.00
2.2: 0.17 0.01 0.03 0.03 0.00 0.00 0.00
2.4: 0.17 0.01 0.03 0.03 0.00 0.00 0.00
2.6: 0.12 0.01 0.02 0.02 0.00 0.00 0.00
2.8: 0.12 0.01 0.01 0.02 0.00 0.00 0.00
3.0: 0.15 0.01 0.01 0.02 0.00 0.00 0.00
3.2: 0.18 0.02 0.02 0.01 0.00 0.00 0.00
3.4: 0.24 0.02 0.02 0.02 0.01 0.00 0.00
3.6: 0.34 0.02 0.02 0.02 0.01 0.00 0.02
3.8: 0.32 0.02 0.01 0.01 0.01 0.00 0.02
4.0: 0.40 0.01 0.01 0.01 0.01 0.00 0.04
4.2: 0.65 0.02 0.01 0.01 0.02 0.01 0.06
4.4: 0.73 0.02 0.01 0.01 0.02 0.01 0.07
4.6: 0.75 0.02 0.01 0.01 0.03 0.02 0.07
4.8: 1.03 0.02 0.01 0.02 0.04 0.02 0.10
5.0: 0.95 0.02 0.01 0.02 0.05 0.01 0.10
5.2: 0.86 0.02 0.01 0.01 0.06 0.01 0.09
5.4: 0.79 0.02 0.01 0.01 0.06 0.01 0.09
5.6: 0.61 0.02 0.01 0.02 0.04 0.00 0.07
5.8: 0.53 0.02 0.01 0.01 0.02 0.00 0.07

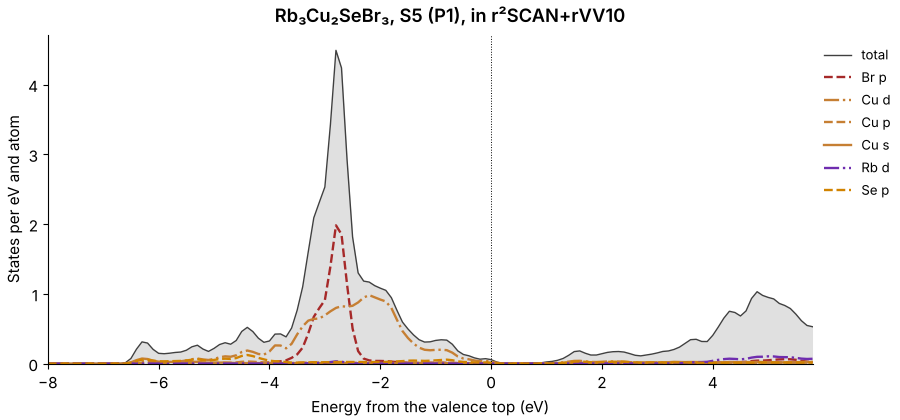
Density of states of S5, smeared by 0.1 eV. The gap on the k-mesh is 0.67 eV. The valence top has most weight on Cu d, and the conduction bottom on Cu p. No bands along a path were calculated for this cell of 36 atoms.

S6, an ordered state, has 36 atoms in the cell that was calculated.
Its relaxation, from the learned potential's structure, with the volume in Å³/atom, the pressure in GPa, the largest force in eV/Å and the energy in meV/atom above the last step's:
31.386 +0.11 0.230 +2.52
32.018 -0.35 0.232 +2.65
31.670 -0.01 0.112 +0.24
31.688 0.00 0.080 +0.17
31.698 +0.14 0.009 +0.03
31.940 -0.15 0.072 +0.22
31.811 -0.09 0.011 +0.05
31.787 +0.12 0.009 +0.02
31.787 -0.23 0.017 +0.02
31.155 +0.38 0.016 +0.64
31.667 -0.02 0.015 +0.05
31.682 +0.02 0.006 +0.01
31.973 -0.27 0.029 +0.25
31.782 -0.14 0.010 0.00
The relaxation didn't finish. Its last structure:
P-1; a 4.513, b 6.840, c 37.110, α 88.1, β 88.2, γ 89.6
Rb 2i 0.324 0.320 0.123
Rb 2i 0.699 0.708 0.740
Rb 2i 0.763 0.756 0.466
Rb 2i 0.800 0.780 0.328
Rb 2i 0.729 0.732 0.603
Rb 2i 0.842 0.805 0.191
Cu 2i 0.247 0.506 0.016
Cu 2i 0.901 0.813 0.017
Cu 2i 0.416 0.842 0.982
Cu 2i 0.609 0.185 0.947
Se 2i 0.908 0.900 0.953
Se 2i 0.711 0.534 0.050
Br 2i 0.635 0.183 0.877
Br 2i 0.281 0.768 0.397
Br 2i 0.321 0.792 0.259
Br 2i 0.246 0.744 0.534
Br 2i 0.186 0.695 0.809
Br 2i 0.787 0.280 0.328
Rb has 6 Se/Br at 3.35–3.45 Å; Cu has 3 Se/Br at 2.37–2.96 Å (uncounted ones from 3.06).
By those neighbours, the Rb polyhedra share corners and edges with one another and form sheets; the Cu polyhedra share corners and edges with one another and form sheets. All the bonds between cations and anions together form a three-dimensional network.

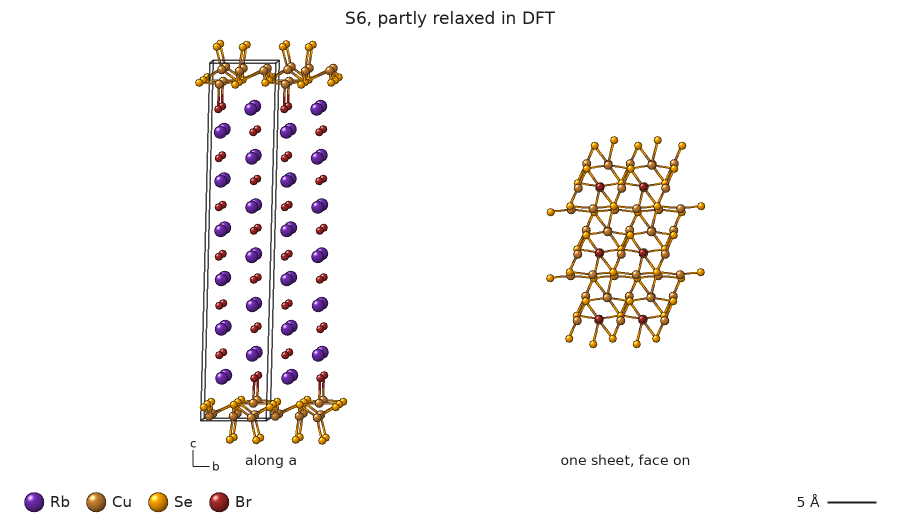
S6, partly relaxed in DFT, seen along a (left) and as one sheet, face on (right), with its conventional cell outlined. The bonds of Rb are left out.

Volume 31.78 Å³/atom. Energy +10.2 meV/atom above DFT's lowest, where the learned potential had +4.3 above its own lowest of these.
On the final k-mesh, 5×4×1, the largest force is 0.091 eV/Å.
The gap is 1.04 eV, and the smallest direct one 1.15 eV.
The valence top lies at k = (0.000, 0.500, 0.000) in the calculated cell's axes, and is 62% Cu d, 25% Se p, 6% Br p and 4% Cu s. Its inverse masses along x, y and z are 2.35, -0.03 and 0.00 per electron mass.
The conduction bottom lies at k = (0.400, 0.500, 0.000) in the calculated cell's axes, and is 41% Cu d, 24% Se p, 16% Cu p and 9% Cu s. Its inverse masses along x, y and z are 1.16, 0.87 and 0.00 per electron mass.
The relaxation and the bands in r²SCAN+rVV10 took 25422 s on 16 CPU cores (Intel(R) Xeon(R) Processor), not counting earlier runs of it.
In our DFT code, on that code's own k-mesh, r²SCAN without rVV10 gives a gap of 1.09 eV and the hybrid with 27.4% exact exchange 2.76 eV. That share is 1/ε∞, with ε∞ = 3.64 from r²SCAN's linear response for S1, since this one's own ε∞ wasn't calculated. Adding the shift gives 2.70 eV.
The density of states per eV and atom, smeared by 0.1 eV, against the energy in eV from the valence top. An orbital's share counts only what lies in the atoms' spheres. Energies with no states are left out. Columns: total, Cu s, Cu d, Se p, Br p, Rb p, Rb d.
-6.8: 0.03 0.01 0.00 0.01 0.00 0.00 0.00
-6.6: 0.08 0.02 0.01 0.02 0.00 0.00 0.00
-6.4: 0.22 0.05 0.02 0.04 0.00 0.00 0.00
-6.2: 0.21 0.05 0.02 0.04 0.00 0.00 0.00
-6.0: 0.13 0.02 0.01 0.03 0.00 0.00 0.00
-5.8: 0.15 0.02 0.02 0.03 0.00 0.00 0.00
-5.6: 0.12 0.02 0.02 0.03 0.00 0.00 0.00
-5.4: 0.17 0.02 0.04 0.04 0.00 0.00 0.00
-5.2: 0.21 0.02 0.05 0.05 0.00 0.00 0.00
-5.0: 0.18 0.02 0.05 0.04 0.00 0.00 0.00
-4.8: 0.20 0.01 0.06 0.05 0.00 0.00 0.00
-4.6: 0.32 0.01 0.11 0.07 0.01 0.00 0.00
-4.4: 0.41 0.01 0.15 0.10 0.01 0.00 0.00
-4.2: 0.48 0.01 0.18 0.11 0.01 0.00 0.00
-4.0: 0.37 0.01 0.15 0.07 0.02 0.00 0.00
-3.8: 0.49 0.01 0.26 0.04 0.05 0.00 0.00
-3.6: 0.49 0.01 0.28 0.02 0.06 0.00 0.00
-3.4: 0.52 0.01 0.28 0.01 0.08 0.00 0.00
-3.2: 1.47 0.01 0.54 0.02 0.40 0.01 0.00
-3.0: 2.34 0.01 0.67 0.02 0.79 0.03 0.01
-2.8: 3.03 0.01 0.68 0.02 1.21 0.05 0.02
-2.6: 3.96 0.00 0.79 0.02 1.71 0.06 0.03
-2.4: 2.32 0.00 0.90 0.02 0.75 0.02 0.01
-2.2: 1.29 0.00 0.93 0.02 0.16 0.00 0.00
-2.0: 0.96 0.00 0.79 0.01 0.06 0.00 0.00
-1.8: 0.96 0.00 0.83 0.02 0.03 0.00 0.00
-1.6: 0.99 0.00 0.87 0.02 0.02 0.00 0.00
-1.4: 0.53 0.00 0.43 0.03 0.01 0.00 0.00
-1.2: 0.36 0.00 0.26 0.03 0.01 0.00 0.00
-1.0: 0.30 0.00 0.19 0.04 0.01 0.00 0.00
-0.8: 0.30 0.00 0.18 0.05 0.01 0.00 0.00
-0.6: 0.35 0.01 0.20 0.06 0.01 0.00 0.00
-0.4: 0.24 0.00 0.13 0.05 0.01 0.00 0.00
-0.2: 0.19 0.00 0.10 0.05 0.00 0.00 0.00
0.0: 0.08 0.00 0.04 0.02 0.00 0.00 0.00
1.0: 0.03 0.00 0.01 0.01 0.00 0.00 0.00
1.2: 0.09 0.01 0.02 0.01 0.00 0.00 0.00
1.4: 0.13 0.01 0.03 0.02 0.00 0.00 0.00
1.6: 0.16 0.01 0.04 0.03 0.00 0.00 0.00
1.8: 0.11 0.01 0.02 0.02 0.00 0.00 0.00
2.0: 0.13 0.01 0.03 0.02 0.00 0.00 0.00
2.2: 0.06 0.01 0.01 0.01 0.00 0.00 0.00
2.4: 0.06 0.01 0.01 0.01 0.00 0.00 0.00
2.6: 0.12 0.01 0.02 0.02 0.00 0.00 0.00
2.8: 0.10 0.01 0.01 0.01 0.00 0.00 0.00
3.0: 0.11 0.01 0.01 0.01 0.00 0.00 0.00
3.2: 0.21 0.02 0.02 0.02 0.00 0.00 0.00
3.4: 0.19 0.02 0.02 0.02 0.00 0.00 0.00
3.6: 0.19 0.01 0.01 0.01 0.01 0.00 0.01
3.8: 0.31 0.02 0.01 0.01 0.01 0.00 0.02
4.0: 0.40 0.03 0.02 0.02 0.01 0.00 0.03
4.2: 0.50 0.03 0.02 0.01 0.01 0.00 0.05
4.4: 0.66 0.02 0.01 0.01 0.02 0.01 0.07
4.6: 0.72 0.02 0.01 0.01 0.02 0.01 0.07
4.8: 0.80 0.02 0.01 0.01 0.03 0.02 0.08
5.0: 0.99 0.02 0.01 0.02 0.04 0.02 0.10
5.2: 1.05 0.02 0.02 0.02 0.06 0.02 0.12
5.4: 0.84 0.02 0.02 0.01 0.06 0.01 0.10
5.6: 0.69 0.02 0.01 0.01 0.05 0.01 0.08
5.8: 0.57 0.02 0.01 0.01 0.04 0.01 0.07
6.0: 0.46 0.02 0.01 0.02 0.02 0.00 0.06

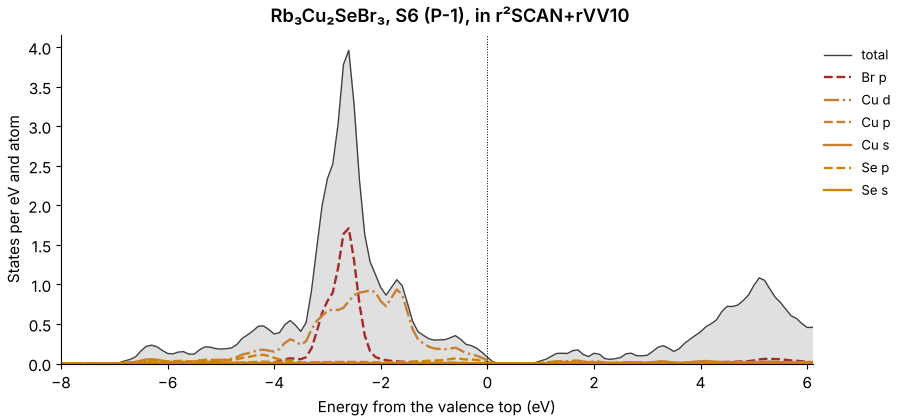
Density of states of S6, smeared by 0.1 eV. The gap on the k-mesh is 1.04 eV. The valence top has most weight on Cu d, and the conduction bottom on Cu d. No bands along a path were calculated for this cell of 36 atoms.

S7, an ordered state, has 36 atoms in the cell that was calculated.
Its relaxation, from the learned potential's structure, with the volume in Å³/atom, the pressure in GPa, the largest force in eV/Å and the energy in meV/atom above the last step's:
32.164 +0.03 0.281 +2.56
32.811 -0.31 0.261 +2.62
32.241 +0.09 0.097 +0.45
32.544 +0.02 0.104 +0.31
32.532 +0.01 0.046 +0.08
32.499 +0.17 0.078 +0.07
32.628 -0.12 0.029 +0.06
32.525 -0.04 0.033 +0.01
32.410 +0.01 0.031 0.00
Relaxed:
P1; a 4.741, b 6.797, c 36.380, α 84.8, β 88.2, γ 89.2
Rb 0.328 0.147 0.794
Rb 0.939 0.943 0.180
Rb 0.861 0.811 0.451
Rb 0.824 0.744 0.587
Rb 0.898 0.877 0.315
Rb 0.779 0.678 0.722
Rb 0.417 0.475 0.112
Rb 0.377 0.344 0.384
Rb 0.351 0.277 0.520
Rb 0.991 0.008 0.044
Rb 0.401 0.411 0.248
Rb 0.330 0.209 0.657
Cu 0.586 0.565 0.878
Cu 0.133 0.386 0.911
Cu 0.636 0.224 0.921
Cu 0.971 0.556 0.976
Cu 0.090 0.608 0.853
Cu 0.955 0.732 0.913
Cu 0.461 0.624 0.943
Cu 0.171 0.027 0.935
Se 0.743 0.875 0.965
Se 0.347 0.868 0.878
Se 0.323 0.300 0.971
Se 0.850 0.296 0.862
Br 0.918 0.505 0.045
Br 0.343 0.777 0.519
Br 0.302 0.711 0.655
Br 0.379 0.844 0.383
Br 0.253 0.647 0.787
Br 0.910 0.443 0.180
Br 0.465 0.975 0.112
Br 0.864 0.310 0.452
Br 0.840 0.243 0.589
Br 0.889 0.377 0.316
Br 0.826 0.176 0.726
Br 0.418 0.911 0.247
Rb has 6 or 7 Se/Br at 3.31–3.74 Å; Cu has 2 or 3 Se/Br at 2.31–2.82 Å; Cu–Cu contacts of 2.46–2.50 Å.
By those neighbours, the Rb polyhedra share corners and edges with one another and form sheets; the Cu polyhedra share corners and edges with one another and form sheets. All the bonds between cations and anions together form a three-dimensional network.

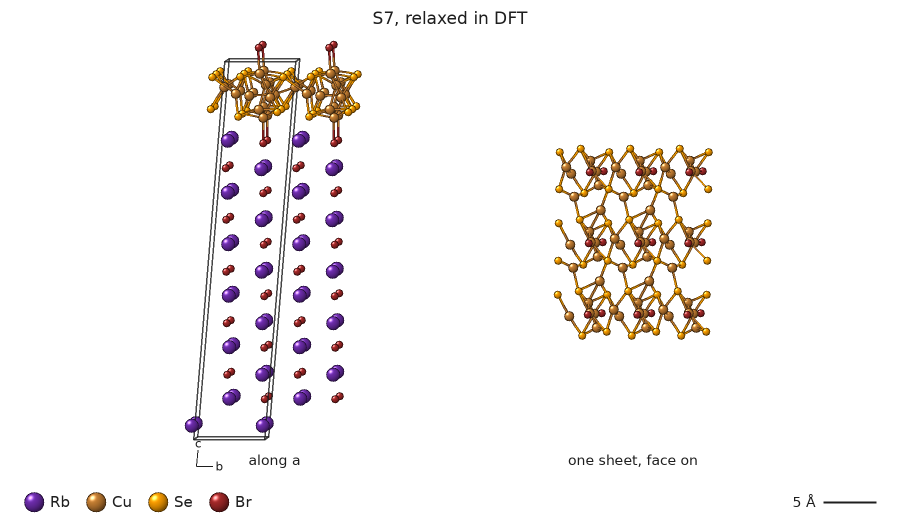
S7, relaxed in DFT, seen along a (left) and as one sheet, face on (right), with its conventional cell outlined. The bonds of Rb are left out.

Volume 32.41 Å³/atom. Energy +8.2 meV/atom above DFT's lowest, where the learned potential had +4.4 above its own lowest of these.
On the final k-mesh, 5×4×1, the largest force is 0.074 eV/Å.
The gap is 1.23 eV, and the smallest direct one 1.29 eV.
The valence top lies at k = (0.000, 0.500, 0.000) in the calculated cell's axes, and is 60% Cu d and 32% Se p. Its inverse masses along x, y and z are 0.86, 0.70 and -0.01 per electron mass.
The conduction bottom lies at k = (0.000, 0.000, 0.000) in the calculated cell's axes, and is 41% Cu d, 27% Cu p, 15% Se p and 8% Cu s. Its inverse masses along x, y and z are 2.14, 0.41 and 0.00 per electron mass.
The relaxation and the bands in r²SCAN+rVV10 took 21772 s on 16 CPU cores (AMD EPYC).
In our DFT code, on that code's own k-mesh, r²SCAN without rVV10 gives a gap of 1.26 eV and the hybrid with 27.4% exact exchange 2.92 eV. That share is 1/ε∞, with ε∞ = 3.64 from r²SCAN's linear response for S1, since this one's own ε∞ wasn't calculated. Adding the shift gives 2.89 eV.
The density of states per eV and atom, smeared by 0.1 eV, against the energy in eV from the valence top. An orbital's share counts only what lies in the atoms' spheres. Energies with no states are left out. Columns: total, Cu d, Se p, Br p, Rb p, Rb d.
-6.6: 0.01 0.00 0.00 0.00 0.00 0.00
-6.4: 0.10 0.01 0.02 0.00 0.00 0.00
-6.2: 0.13 0.01 0.02 0.00 0.00 0.00
-6.0: 0.19 0.02 0.04 0.00 0.00 0.00
-5.8: 0.17 0.02 0.04 0.00 0.00 0.00
-5.6: 0.19 0.03 0.04 0.00 0.00 0.00
-5.4: 0.15 0.02 0.03 0.00 0.00 0.00
-5.2: 0.14 0.03 0.03 0.00 0.00 0.00
-5.0: 0.22 0.06 0.05 0.00 0.00 0.00
-4.8: 0.24 0.07 0.05 0.01 0.00 0.00
-4.6: 0.24 0.07 0.05 0.01 0.00 0.00
-4.4: 0.31 0.10 0.07 0.01 0.00 0.00
-4.2: 0.47 0.17 0.10 0.02 0.00 0.00
-4.0: 0.49 0.19 0.08 0.05 0.00 0.00
-3.8: 0.49 0.20 0.06 0.07 0.00 0.00
-3.6: 0.51 0.29 0.05 0.04 0.00 0.00
-3.4: 0.64 0.33 0.03 0.10 0.00 0.00
-3.2: 1.59 0.50 0.03 0.48 0.01 0.01
-3.0: 2.15 0.53 0.03 0.77 0.03 0.01
-2.8: 3.09 0.59 0.02 1.30 0.05 0.02
-2.6: 3.95 0.60 0.02 1.83 0.06 0.03
-2.4: 1.77 0.72 0.02 0.54 0.02 0.00
-2.2: 0.98 0.77 0.02 0.06 0.00 0.00
-2.0: 1.00 0.87 0.01 0.02 0.00 0.00
-1.8: 1.17 1.03 0.02 0.02 0.00 0.00
-1.6: 1.12 0.97 0.02 0.03 0.00 0.00
-1.4: 0.81 0.68 0.03 0.02 0.00 0.00
-1.2: 0.52 0.39 0.04 0.01 0.00 0.00
-1.0: 0.38 0.26 0.04 0.01 0.00 0.00
-0.8: 0.31 0.19 0.05 0.01 0.00 0.00
-0.6: 0.29 0.17 0.05 0.01 0.00 0.00
-0.4: 0.20 0.11 0.04 0.00 0.00 0.00
-0.2: 0.22 0.12 0.05 0.01 0.00 0.00
0.0: 0.17 0.09 0.04 0.00 0.00 0.00
0.2: 0.01 0.00 0.00 0.00 0.00 0.00
1.2: 0.02 0.01 0.00 0.00 0.00 0.00
1.4: 0.06 0.02 0.01 0.00 0.00 0.00
1.6: 0.10 0.03 0.02 0.00 0.00 0.00
1.8: 0.10 0.03 0.02 0.00 0.00 0.00
2.0: 0.10 0.02 0.02 0.00 0.00 0.00
2.2: 0.14 0.03 0.02 0.00 0.00 0.00
2.4: 0.15 0.02 0.02 0.00 0.00 0.00
2.6: 0.16 0.02 0.02 0.00 0.00 0.00
2.8: 0.20 0.03 0.02 0.00 0.00 0.00
3.0: 0.16 0.02 0.02 0.00 0.00 0.00
3.2: 0.19 0.02 0.02 0.00 0.00 0.00
3.4: 0.16 0.01 0.01 0.00 0.00 0.00
3.6: 0.21 0.01 0.01 0.01 0.00 0.01
3.8: 0.32 0.01 0.01 0.01 0.00 0.02
4.0: 0.39 0.02 0.02 0.01 0.00 0.03
4.2: 0.56 0.02 0.02 0.01 0.00 0.06
4.4: 0.69 0.02 0.02 0.02 0.01 0.07
4.6: 0.70 0.01 0.01 0.02 0.01 0.06
4.8: 0.83 0.01 0.01 0.03 0.02 0.08
5.0: 0.96 0.01 0.01 0.04 0.02 0.10
5.2: 0.89 0.01 0.01 0.05 0.01 0.10
5.4: 0.78 0.01 0.01 0.06 0.01 0.09
5.6: 0.76 0.01 0.02 0.06 0.01 0.09
5.8: 0.53 0.01 0.01 0.03 0.00 0.07
6.0: 0.53 0.01 0.01 0.02 0.00 0.07

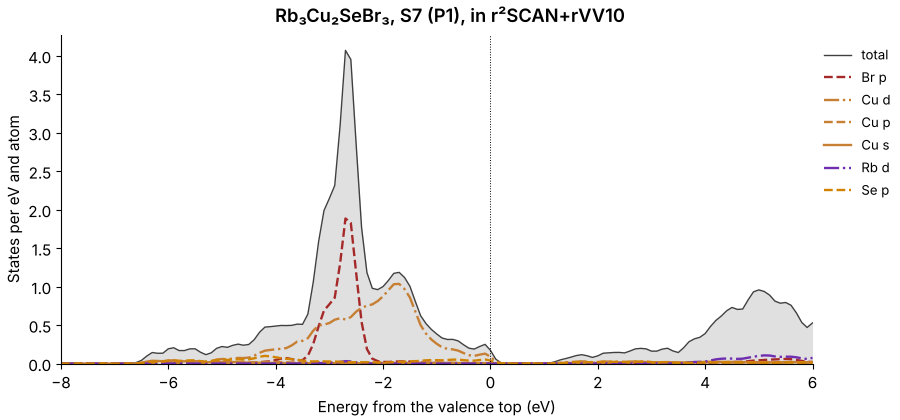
Density of states of S7, smeared by 0.1 eV. The gap on the k-mesh is 1.23 eV. The valence top has most weight on Cu d, and the conduction bottom on Cu d. No bands along a path were calculated for this cell of 36 atoms.

S8, an ordered state, has 36 atoms in the cell that was calculated.
Its relaxation, from the learned potential's structure, with the volume in Å³/atom, the pressure in GPa, the largest force in eV/Å and the energy in meV/atom above the last step's:
32.424 +0.01 0.261 +3.36
33.077 -0.31 0.261 +3.10
32.980 -0.19 0.137 +0.66
32.737 -0.06 0.140 +0.25
32.607 +0.11 0.072 +0.09
32.676 +0.42 0.048 +0.05
33.454 -0.33 0.230 +2.99
32.963 -0.13 0.067 +0.23
32.865 -0.14 0.059 +0.04
32.614 +0.12 0.060 +0.07
32.703 +0.17 0.017 -0.04
33.255 -0.23 0.192 +1.27
32.844 -0.01 0.044 0.00
The relaxation didn't finish. Its last structure:
P1; a 4.850, b 6.801, c 35.843, α 94.5, β 92.5, γ 90.5
Rb 0.971 0.906 0.405
Rb 0.051 0.016 0.676
Rb 0.947 0.854 0.270
Rb 0.009 0.960 0.540
Rb 0.092 0.074 0.812
Rb 0.119 0.130 0.949
Rb 0.479 0.432 0.472
Rb 0.580 0.544 0.742
Rb 0.422 0.379 0.336
Rb 0.529 0.487 0.607
Rb 0.339 0.331 0.199
Rb 0.635 0.602 0.877
Cu 0.046 0.648 0.091
Cu 0.365 0.648 0.007
Cu 0.499 0.209 0.102
Cu 0.882 0.017 0.065
Cu 0.530 0.533 0.072
Cu 0.383 0.885 0.065
Cu 0.461 0.745 0.134
Cu 0.868 0.674 0.026
Se 0.760 0.475 0.130
Se 0.621 0.952 0.010
Se 0.149 0.998 0.120
Se 0.136 0.397 0.037
Br 0.572 0.044 0.744
Br 0.530 0.988 0.608
Br 0.444 0.832 0.204
Br 0.457 0.880 0.337
Br 0.489 0.933 0.473
Br 0.608 0.103 0.881
Br 0.107 0.572 0.810
Br 0.054 0.515 0.675
Br 0.884 0.353 0.268
Br 0.951 0.406 0.404
Br 0.004 0.460 0.539
Br 0.164 0.625 0.942
Rb has 6 or 7 Se/Br at 3.30–3.84 Å; Cu has 2 or 3 Se/Br at 2.31–2.56 Å; Cu–Cu contacts of 2.47–2.50 Å.
By those neighbours, the Rb polyhedra share corners and edges with one another and form sheets; the Cu polyhedra share corners with one another and form sheets. All the bonds between cations and anions together form a three-dimensional network.

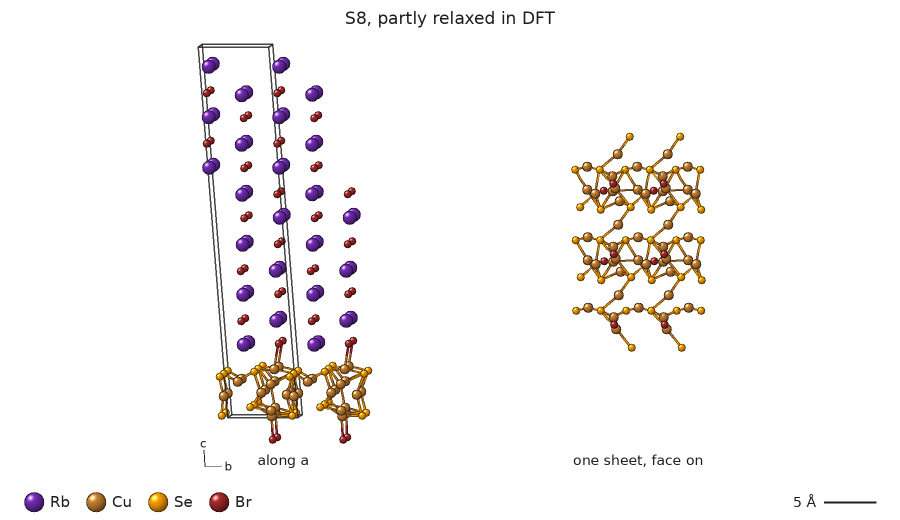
S8, partly relaxed in DFT, seen along a (left) and as one sheet, face on (right), with its conventional cell outlined. The bonds of Rb are left out.

Volume 32.70 Å³/atom. Energy +8.7 meV/atom above DFT's lowest, where the learned potential had +5.9 above its own lowest of these.
On the final k-mesh, 5×4×1, the largest force is 0.046 eV/Å.
The gap is 1.13 eV, and the smallest direct one 1.18 eV.
The valence top lies at k = (-0.200, 0.250, 0.000) in the calculated cell's axes, and is 62% Cu d, 26% Se p, 4% Br p and 4% Cu p. Its inverse masses along x, y and z are 0.22, 0.15 and 0.00 per electron mass.
The conduction bottom lies at k = (0.000, 0.000, 0.000) in the calculated cell's axes, and is 36% Cu p, 35% Cu d, 13% Se p, 6% Cu s and 3% Se d. Its inverse masses along x, y and z are 4.12, 1.10 and 0.00 per electron mass.
The relaxation and the bands in r²SCAN+rVV10 took 20732 s on 16 CPU cores (Intel(R) Xeon(R) Processor).
In our DFT code, on that code's own k-mesh, r²SCAN without rVV10 gives a gap of 1.16 eV and the hybrid with 27.4% exact exchange 2.80 eV. That share is 1/ε∞, with ε∞ = 3.64 from r²SCAN's linear response for S1, since this one's own ε∞ wasn't calculated. Adding the shift gives 2.77 eV.
The density of states per eV and atom, smeared by 0.1 eV, against the energy in eV from the valence top. An orbital's share counts only what lies in the atoms' spheres. Energies with no states are left out. Columns: total, Cu d, Se p, Br p, Rb p, Rb d.
-6.2: 0.08 0.01 0.01 0.00 0.00 0.00
-6.0: 0.15 0.01 0.03 0.00 0.00 0.00
-5.8: 0.13 0.01 0.03 0.00 0.00 0.00
-5.6: 0.24 0.04 0.05 0.00 0.00 0.00
-5.4: 0.26 0.05 0.06 0.00 0.00 0.00
-5.2: 0.15 0.03 0.03 0.00 0.00 0.00
-5.0: 0.17 0.04 0.04 0.00 0.00 0.00
-4.8: 0.24 0.07 0.06 0.00 0.00 0.00
-4.6: 0.24 0.07 0.06 0.01 0.00 0.00
-4.4: 0.27 0.08 0.06 0.01 0.00 0.00
-4.2: 0.27 0.09 0.06 0.01 0.00 0.00
-4.0: 0.43 0.15 0.09 0.02 0.00 0.00
-3.8: 0.59 0.23 0.10 0.06 0.00 0.00
-3.6: 0.55 0.27 0.07 0.06 0.00 0.00
-3.4: 0.45 0.26 0.04 0.04 0.00 0.00
-3.2: 0.81 0.44 0.03 0.12 0.00 0.00
-3.0: 1.49 0.53 0.03 0.42 0.01 0.00
-2.8: 2.11 0.53 0.02 0.76 0.02 0.01
-2.6: 2.93 0.57 0.02 1.23 0.04 0.02
-2.4: 4.17 0.69 0.02 1.90 0.06 0.03
-2.2: 1.88 0.77 0.02 0.57 0.02 0.01
-2.0: 1.01 0.80 0.02 0.07 0.00 0.00
-1.8: 1.23 1.06 0.02 0.04 0.00 0.00
-1.6: 1.16 1.00 0.02 0.03 0.00 0.00
-1.4: 0.99 0.83 0.03 0.03 0.00 0.00
-1.2: 0.63 0.50 0.04 0.01 0.00 0.00
-1.0: 0.47 0.33 0.05 0.01 0.00 0.00
-0.8: 0.34 0.21 0.05 0.01 0.00 0.00
-0.6: 0.31 0.19 0.05 0.01 0.00 0.00
-0.4: 0.23 0.13 0.04 0.01 0.00 0.00
-0.2: 0.23 0.13 0.04 0.01 0.00 0.00
0.0: 0.21 0.11 0.04 0.01 0.00 0.00
0.2: 0.01 0.01 0.00 0.00 0.00 0.00
1.2: 0.02 0.00 0.00 0.00 0.00 0.00
1.4: 0.02 0.00 0.00 0.00 0.00 0.00
1.6: 0.07 0.02 0.01 0.00 0.00 0.00
1.8: 0.19 0.04 0.03 0.00 0.00 0.00
2.0: 0.13 0.03 0.02 0.00 0.00 0.00
2.2: 0.08 0.02 0.01 0.00 0.00 0.00
2.4: 0.15 0.03 0.02 0.00 0.00 0.00
2.6: 0.19 0.03 0.03 0.00 0.00 0.00
2.8: 0.12 0.02 0.02 0.00 0.00 0.00
3.0: 0.14 0.02 0.02 0.00 0.00 0.00
3.2: 0.16 0.02 0.02 0.00 0.00 0.00
3.4: 0.14 0.01 0.01 0.00 0.00 0.00
3.6: 0.18 0.01 0.01 0.00 0.00 0.00
3.8: 0.23 0.01 0.01 0.01 0.00 0.01
4.0: 0.34 0.01 0.01 0.01 0.00 0.02
4.2: 0.35 0.01 0.01 0.01 0.00 0.02
4.4: 0.55 0.01 0.01 0.01 0.00 0.05
4.6: 0.68 0.01 0.01 0.02 0.01 0.06
4.8: 0.73 0.01 0.01 0.02 0.01 0.07
5.0: 0.84 0.01 0.01 0.03 0.02 0.08
5.2: 0.94 0.01 0.01 0.04 0.02 0.09
5.4: 0.91 0.01 0.01 0.05 0.01 0.10
5.6: 0.83 0.01 0.01 0.06 0.01 0.09
5.8: 0.78 0.01 0.01 0.06 0.01 0.09
6.0: 0.55 0.01 0.01 0.03 0.00 0.06

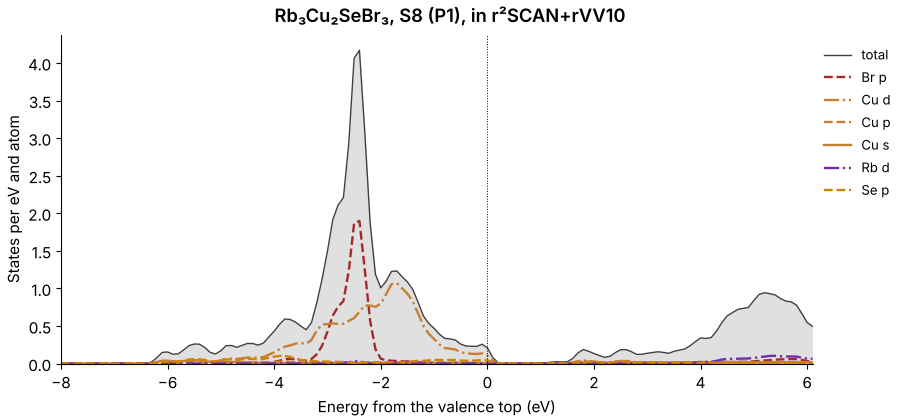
Density of states of S8, smeared by 0.1 eV. The gap on the k-mesh is 1.13 eV. The valence top has most weight on Cu d, and the conduction bottom on Cu p. No bands along a path were calculated for this cell of 36 atoms.

S9, an ordered state, has 36 atoms in the cell that was calculated.
Its relaxation, from the learned potential's structure, with the volume in Å³/atom, the pressure in GPa, the largest force in eV/Å and the energy in meV/atom above the last step's:
32.612 +0.15 0.301 +2.37
33.268 -0.29 0.303 +2.73
32.711 +0.06 0.056 +0.03
32.665 +0.03 0.036 -0.02
32.566 +0.12 0.028 0.00
Relaxed:
P1; a 4.737, b 6.826, c 36.266, α 90.2, β 91.3, γ 90.2
Rb 0.411 0.986 0.471
Rb 0.459 0.991 0.742
Rb 0.912 0.481 0.269
Rb 0.438 0.989 0.606
Rb 0.469 0.994 0.877
Rb 0.049 0.489 0.947
Rb 0.918 0.485 0.404
Rb 0.961 0.490 0.675
Rb 0.375 0.983 0.335
Rb 0.936 0.487 0.539
Rb 0.310 0.978 0.199
Rb 0.995 0.493 0.811
Cu 0.503 0.508 0.136
Cu 0.361 0.098 0.059
Cu 0.864 0.247 0.070
Cu 0.932 0.046 0.011
Cu 0.009 0.546 0.108
Cu 0.457 0.734 0.083
Cu 0.853 0.576 0.040
Cu 0.949 0.884 0.075
Se 0.217 0.239 0.116
Se 0.241 0.780 0.025
Se 0.759 0.808 0.133
Se 0.604 0.306 0.016
Br 0.965 0.993 0.809
Br 0.949 0.990 0.674
Br 0.418 0.476 0.204
Br 0.413 0.483 0.337
Br 0.925 0.987 0.539
Br 0.967 0.994 0.943
Br 0.477 0.491 0.743
Br 0.448 0.489 0.607
Br 0.847 0.981 0.267
Br 0.894 0.985 0.403
Br 0.426 0.486 0.472
Br 0.520 0.494 0.879
Rb has 6 or 7 Se/Br at 3.30–3.81 Å; Cu has 2 or 3 Se/Br at 2.33–2.55 Å; Cu–Cu contacts of 2.48–2.50 Å.
By those neighbours, the Rb polyhedra share corners and edges with one another and form sheets; the Cu polyhedra share corners with one another and form sheets. All the bonds between cations and anions together form a three-dimensional network.

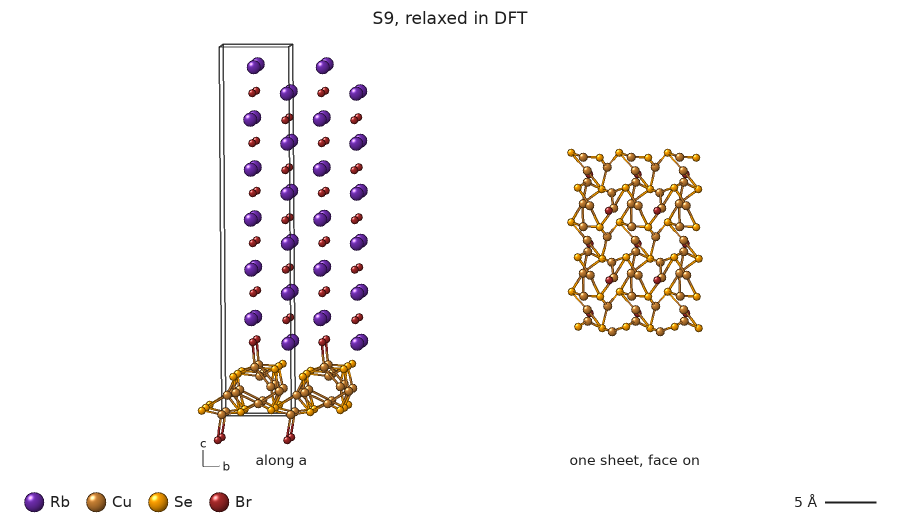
S9, relaxed in DFT, seen along a (left) and as one sheet, face on (right), with its conventional cell outlined. The bonds of Rb are left out.

Volume 32.57 Å³/atom. Energy +6.7 meV/atom above DFT's lowest, where the learned potential had +6.1 above its own lowest of these.
On the final k-mesh, 5×4×1, the largest force is 0.046 eV/Å.
The gap is 1.04 eV, and the smallest direct one 1.22 eV.
The valence top lies at k = (0.000, 0.500, 0.000) in the calculated cell's axes, and is 66% Cu d, 21% Se p, 6% Cu s and 4% Br p. Its inverse masses along x, y and z are 1.85, 0.50 and 0.00 per electron mass.
The conduction bottom lies at k = (0.000, 0.000, 0.000) in the calculated cell's axes, and is 38% Cu p, 34% Cu d, 10% Se p, 8% Cu s and 4% Se d. Its inverse masses along x, y and z are 4.76, 1.55 and 0.00 per electron mass.
The relaxation and the bands in r²SCAN+rVV10 took 17443 s on 16 CPU cores (AMD EPYC).
In our DFT code, on that code's own k-mesh, r²SCAN without rVV10 gives a gap of 1.10 eV and the hybrid with 27.4% exact exchange 2.76 eV. That share is 1/ε∞, with ε∞ = 3.64 from r²SCAN's linear response for S1, since this one's own ε∞ wasn't calculated. Adding the shift gives 2.70 eV.
The density of states per eV and atom, smeared by 0.1 eV, against the energy in eV from the valence top. An orbital's share counts only what lies in the atoms' spheres. Energies with no states are left out. Columns: total, Cu d, Se p, Br p, Rb p, Rb d.
-6.4: 0.03 0.00 0.01 0.00 0.00 0.00
-6.2: 0.20 0.02 0.04 0.00 0.00 0.00
-6.0: 0.16 0.01 0.03 0.00 0.00 0.00
-5.8: 0.15 0.02 0.03 0.00 0.00 0.00
-5.6: 0.20 0.03 0.05 0.00 0.00 0.00
-5.4: 0.22 0.05 0.05 0.00 0.00 0.00
-5.2: 0.19 0.05 0.04 0.00 0.00 0.00
-5.0: 0.22 0.07 0.05 0.00 0.00 0.00
-4.8: 0.16 0.04 0.04 0.00 0.00 0.00
-4.6: 0.29 0.09 0.07 0.01 0.00 0.00
-4.4: 0.31 0.10 0.07 0.01 0.00 0.00
-4.2: 0.31 0.11 0.07 0.01 0.00 0.00
-4.0: 0.43 0.16 0.08 0.03 0.00 0.00
-3.8: 0.51 0.22 0.07 0.05 0.00 0.00
-3.6: 0.62 0.30 0.06 0.08 0.00 0.00
-3.4: 0.60 0.37 0.04 0.05 0.00 0.00
-3.2: 0.93 0.45 0.03 0.18 0.00 0.00
-3.0: 1.86 0.54 0.02 0.61 0.01 0.01
-2.8: 2.33 0.62 0.02 0.84 0.03 0.01
-2.6: 3.78 0.71 0.02 1.63 0.05 0.03
-2.4: 3.42 0.76 0.02 1.45 0.04 0.02
-2.2: 1.37 0.73 0.02 0.31 0.01 0.00
-2.0: 1.01 0.86 0.02 0.04 0.00 0.00
-1.8: 1.24 1.08 0.02 0.04 0.00 0.00
-1.6: 1.04 0.89 0.02 0.03 0.00 0.00
-1.4: 0.68 0.55 0.03 0.02 0.00 0.00
-1.2: 0.55 0.40 0.05 0.01 0.00 0.00
-1.0: 0.43 0.28 0.05 0.01 0.00 0.00
-0.8: 0.35 0.21 0.05 0.01 0.00 0.00
-0.6: 0.34 0.19 0.06 0.01 0.00 0.00
-0.4: 0.28 0.15 0.05 0.01 0.00 0.00
-0.2: 0.19 0.10 0.04 0.01 0.00 0.00
0.0: 0.04 0.02 0.01 0.00 0.00 0.00
1.0: 0.01 0.00 0.00 0.00 0.00 0.00
1.2: 0.02 0.00 0.00 0.00 0.00 0.00
1.4: 0.09 0.02 0.01 0.00 0.00 0.00
1.6: 0.12 0.03 0.02 0.00 0.00 0.00
1.8: 0.09 0.02 0.01 0.00 0.00 0.00
2.0: 0.11 0.02 0.02 0.00 0.00 0.00
2.2: 0.16 0.03 0.03 0.00 0.00 0.00
2.4: 0.16 0.03 0.03 0.00 0.00 0.00
2.6: 0.10 0.02 0.02 0.00 0.00 0.00
2.8: 0.18 0.03 0.02 0.00 0.00 0.00
3.0: 0.16 0.02 0.02 0.00 0.00 0.00
3.2: 0.11 0.01 0.01 0.00 0.00 0.00
3.4: 0.17 0.01 0.01 0.00 0.00 0.00
3.6: 0.18 0.01 0.01 0.00 0.00 0.00
3.8: 0.29 0.01 0.01 0.01 0.00 0.01
4.0: 0.33 0.01 0.01 0.01 0.00 0.02
4.2: 0.42 0.02 0.02 0.01 0.00 0.03
4.4: 0.56 0.01 0.01 0.01 0.01 0.06
4.6: 0.74 0.01 0.02 0.02 0.01 0.07
4.8: 0.71 0.01 0.01 0.02 0.01 0.06
5.0: 0.93 0.01 0.01 0.04 0.02 0.09
5.2: 1.00 0.01 0.01 0.05 0.02 0.11
5.4: 0.85 0.01 0.01 0.05 0.01 0.10
5.6: 0.82 0.01 0.01 0.06 0.01 0.09
5.8: 0.72 0.02 0.02 0.05 0.01 0.09
6.0: 0.50 0.01 0.01 0.03 0.00 0.06

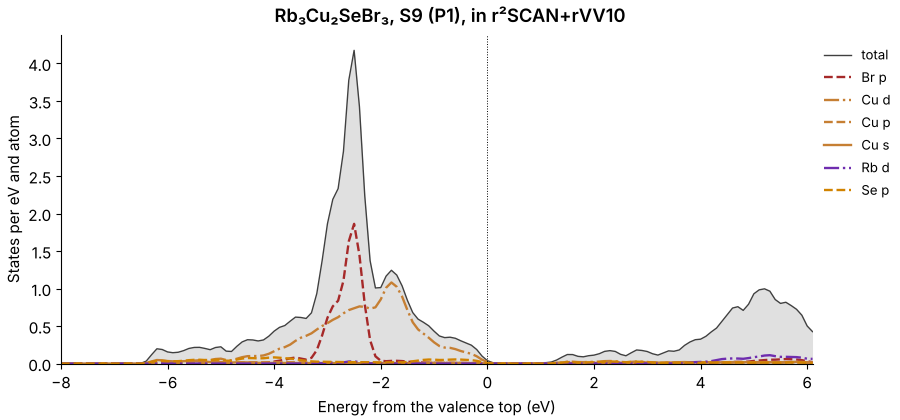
Density of states of S9, smeared by 0.1 eV. The gap on the k-mesh is 1.04 eV. The valence top has most weight on Cu d, and the conduction bottom on Cu p. No bands along a path were calculated for this cell of 36 atoms.
